# The electronic structure of Mn2Zn3Cu2Ni2Cl18, state by state (part 2 of 2)

The nominal charges in Mn2Zn3Cu2Ni2Cl18 are Mn +2, Zn +2, Cu +2, Ni +2 and Cl -1. A search with a learned interatomic potential found its low states, of which a few were chosen to stand for the rest. The states were relaxed in DFT (VASP 6.6.1, r²SCAN+rVV10, PAW, a cutoff of 600 eV, no spin-orbit coupling and no U), keeping their symmetry. They were picked by the potential's energies, as the lowest states of the close polymorphs and of some unlike ones, with samples of the orderings, so some low states are left out. The relaxations used a coarser k-mesh than the final energies and bands. Spins started parallel, so other magnetic orders weren't tried here. A structure is given by its space group, its conventional cell in Å and degrees, and one atom of each site, with its Wyckoff position and fractional coordinates. Wave vectors and meshes refer to the primitive cell that was calculated, which isn't always the one printed. An atom's neighbours are those within 1.2 times the distance of its nearest, with each distance scaled by the two atoms' covalent radii, and any within the sum of those radii.

F3-279, an ordering of polymorph F3, has 54 atoms in the cell that was calculated.
Relaxed:
P1; a 10.463, b 10.700, c 12.667, α 66.6, β 74.1, γ 60.8
Mn 0.306 0.892 0.242
Mn 0.972 0.225 0.250
Mn 0.358 0.443 0.754
Mn 0.359 0.106 0.754
Zn 0.639 0.215 0.258
Zn 0.698 0.783 0.743
Zn 0.974 0.559 0.248
Zn 0.643 0.887 0.250
Zn 0.699 0.119 0.741
Zn 0.312 0.217 0.257
Cu 0.309 0.558 0.247
Cu 0.026 0.113 0.748
Cu 0.029 0.780 0.749
Cu 0.024 0.446 0.749
Ni 0.696 0.453 0.745
Ni 0.361 0.773 0.753
Ni 0.975 0.891 0.246
Ni 0.640 0.555 0.249
Cl 0.924 0.414 0.628
Cl 0.072 0.291 0.369
Cl 0.218 0.496 0.137
Cl 0.795 0.187 0.857
Cl 0.931 0.742 0.629
Cl 0.079 0.625 0.359
Cl 0.197 0.845 0.122
Cl 0.796 0.509 0.860
Cl 0.930 0.077 0.628
Cl 0.066 0.950 0.367
Cl 0.215 0.171 0.129
Cl 0.802 0.844 0.861
Cl 0.599 0.393 0.630
Cl 0.728 0.294 0.368
Cl 0.871 0.502 0.131
Cl 0.470 0.165 0.870
Cl 0.592 0.719 0.634
Cl 0.736 0.615 0.365
Cl 0.880 0.828 0.132
Cl 0.467 0.509 0.866
Cl 0.599 0.055 0.628
Cl 0.748 0.940 0.367
Cl 0.871 0.158 0.134
Cl 0.464 0.828 0.867
Cl 0.251 0.385 0.633
Cl 0.412 0.265 0.376
Cl 0.538 0.495 0.138
Cl 0.118 0.151 0.870
Cl 0.257 0.721 0.636
Cl 0.404 0.609 0.362
Cl 0.554 0.817 0.130
Cl 0.119 0.482 0.872
Cl 0.258 0.037 0.638
Cl 0.408 0.944 0.369
Cl 0.546 0.157 0.134
Cl 0.131 0.813 0.868
Mn has 6 Cl at 2.44–2.59 Å; Zn has 6 Cl at 2.37–2.57 Å; Cu has 5 or 6 Cl at 2.27–2.72 Å (uncounted ones from 2.73); Ni has 6 Cl at 2.36–2.44 Å.
By those neighbours, the Mn polyhedra share edges with one another and form isolated groups; the Zn polyhedra share edges with one another and form isolated groups and chains; the Cu polyhedra share corners and edges with one another and form isolated groups and chains; the Ni polyhedra share edges with one another and form isolated groups. All the bonds between cations and anions together form sheets.
Volume 20.93 Å³/atom. Energy +3.9 meV/atom above DFT's lowest, where the learned potential had +3.3 above its own lowest of these.
On the final k-mesh, 3×3×2, the largest force is 0.019 eV/Å.
The gap is 0.25 eV, and the smallest direct one 0.72 eV.
The valence top lies at k = (0.000, 0.000, 0.500) in the calculated cell's axes in the up spin, and is 66% Mn d and 32% Cl p. Its inverse masses along x, y and z are 0.54, 0.05 and 0.02 per electron mass.
The conduction bottom lies at k = (0.333, 0.333, 0.000) in the calculated cell's axes in the down spin, and is 74% Cu d and 24% Cl p. Its inverse masses along x, y and z are 0.10, 0.02 and 0.02 per electron mass.
The net moment's size is 32.00 μB for the 54 atoms, with Cl 0.00 to 0.12, Mn 4.37, Cu 0.55 and Ni 1.61 in the atoms' spheres.
The relaxation and the bands in r²SCAN+rVV10 took 10400 s on 60 CPU cores (Intel(R) Xeon(R) Processor), not counting earlier runs of it.

F3-898, an ordering of polymorph F3, has 54 atoms in the cell that was calculated.
The relaxation didn't finish. Its last structure:
P1; a 10.460, b 10.705, c 12.659, α 97.4, β 106.0, γ 119.2
Mn 0.138 0.777 0.250
Mn 0.526 0.221 0.746
Mn 0.184 0.218 0.743
Mn 0.136 0.107 0.245
Zn 0.797 0.777 0.253
Zn 0.135 0.442 0.247
Zn 0.861 0.555 0.750
Zn 0.201 0.893 0.758
Zn 0.528 0.560 0.748
Zn 0.807 0.446 0.253
Cu 0.802 0.114 0.252
Cu 0.463 0.434 0.244
Cu 0.193 0.556 0.749
Cu 0.474 0.777 0.249
Ni 0.474 0.111 0.250
Ni 0.858 0.887 0.750
Ni 0.858 0.217 0.747
Ni 0.529 0.892 0.752
Cl 0.689 0.624 0.632
Cl 0.645 0.730 0.369
Cl 0.284 0.476 0.127
Cl 0.030 0.825 0.866
Cl 0.352 0.292 0.626
Cl 0.320 0.385 0.364
Cl 0.944 0.166 0.134
Cl 0.703 0.499 0.867
Cl 0.013 0.938 0.633
Cl 0.970 0.055 0.366
Cl 0.609 0.817 0.130
Cl 0.369 0.165 0.870
Cl 0.028 0.614 0.638
Cl 0.973 0.717 0.370
Cl 0.619 0.496 0.135
Cl 0.384 0.847 0.873
Cl 0.693 0.286 0.631
Cl 0.632 0.378 0.360
Cl 0.289 0.146 0.123
Cl 0.035 0.485 0.861
Cl 0.351 0.945 0.632
Cl 0.322 0.051 0.369
Cl 0.947 0.830 0.129
Cl 0.707 0.158 0.864
Cl 0.352 0.627 0.638
Cl 0.327 0.718 0.363
Cl 0.959 0.503 0.128
Cl 0.702 0.830 0.864
Cl 0.000 0.267 0.624
Cl 0.997 0.408 0.373
Cl 0.635 0.172 0.138
Cl 0.361 0.501 0.862
Cl 0.685 0.950 0.636
Cl 0.662 0.075 0.368
Cl 0.313 0.842 0.137
Cl 0.022 0.149 0.864
Mn has 6 Cl at 2.42–2.59 Å; Zn has 6 Cl at 2.36–2.56 Å; Cu has 5 or 6 Cl at 2.28–2.71 Å (uncounted ones from 2.74); Ni has 6 Cl at 2.35–2.46 Å.
By those neighbours, the Mn polyhedra share edges with one another and form isolated groups; the Zn polyhedra share edges with one another and form isolated groups; the Cu polyhedra share corners and edges with one another and form isolated groups; the Ni polyhedra share edges with one another and form isolated groups. All the bonds between cations and anions together form sheets.
Volume 20.91 Å³/atom. Energy +4.9 meV/atom above DFT's lowest, where the learned potential had +4.4 above its own lowest of these.
On the final k-mesh, 3×3×2, the largest force is 0.072 eV/Å.
The gap is 0.21 eV, and the smallest direct one 0.77 eV.
The valence top lies at k = (0.000, 0.000, 0.000) in the calculated cell's axes in the up spin, and is 64% Mn d and 34% Cl p. Its inverse masses along x, y and z are 0.86, 0.04 and 0.06 per electron mass.
The conduction bottom lies at k = (-0.333, 0.333, 0.500) in the calculated cell's axes in the down spin, and is 74% Cu d and 23% Cl p. Its inverse masses along x, y and z are 0.23, 0.07 and 0.05 per electron mass.
The net moment's size is 31.93 μB for the 54 atoms, with Cl 0.00 to 0.12, Mn 4.36 to 4.38, Cu 0.54 to 0.56 and Ni 1.61 in the atoms' spheres.
The relaxation and the bands in r²SCAN+rVV10 took 22729 s on 60 CPU cores (Intel(R) Xeon(R) Processor), not counting earlier runs of it.

S1056, one ordering of polymorph F2, has 54 atoms in the cell that was calculated.
Its relaxation, from the learned potential's structure, with the volume in Å³/atom, the pressure in GPa, the largest force in eV/Å and the energy in meV/atom above the last step's:
21.080 -0.05 0.054 +0.15
21.481 -0.33 0.050 +0.86
20.860 +0.24 0.021 +0.06
20.940 +0.19 0.008 0.00
Relaxed:
P1; a 10.472, b 10.830, c 12.202, α 107.6, β 106.8, γ 108.6
Mn 0.167 0.330 0.660
Mn 0.166 0.668 0.842
Mn 0.506 0.672 0.833
Mn 0.826 0.326 0.669
Zn 0.504 0.007 0.004
Zn 0.492 0.986 0.504
Zn 0.840 0.011 0.997
Zn 0.834 0.334 0.168
Zn 0.833 0.657 0.338
Zn 0.828 0.991 0.497
Cu 0.172 0.015 0.003
Cu 0.161 0.985 0.499
Cu 0.497 0.327 0.665
Cu 0.836 0.670 0.837
Ni 0.172 0.341 0.166
Ni 0.162 0.658 0.335
Ni 0.499 0.338 0.167
Ni 0.498 0.663 0.333
Cl 0.096 0.101 0.160
Cl 0.270 0.260 0.509
Cl 0.087 0.419 0.325
Cl 0.248 0.583 0.671
Cl 0.073 0.725 0.490
Cl 0.248 0.922 0.849
Cl 0.084 0.076 0.654
Cl 0.263 0.273 0.014
Cl 0.084 0.415 0.831
Cl 0.251 0.581 0.179
Cl 0.063 0.738 0.994
Cl 0.237 0.897 0.341
Cl 0.408 0.095 0.159
Cl 0.567 0.232 0.505
Cl 0.418 0.426 0.325
Cl 0.609 0.601 0.681
Cl 0.410 0.741 0.489
Cl 0.587 0.925 0.841
Cl 0.392 0.058 0.652
Cl 0.581 0.249 0.009
Cl 0.425 0.418 0.825
Cl 0.586 0.580 0.178
Cl 0.426 0.765 0.004
Cl 0.576 0.901 0.338
Cl 0.755 0.089 0.161
Cl 0.906 0.233 0.498
Cl 0.739 0.409 0.325
Cl 0.907 0.579 0.677
Cl 0.744 0.749 0.493
Cl 0.940 0.938 0.849
Cl 0.745 0.073 0.660
Cl 0.924 0.255 0.009
Cl 0.723 0.396 0.821
Cl 0.918 0.575 0.175
Cl 0.765 0.765 0.997
Cl 0.927 0.911 0.344
Mn has 6 Cl at 2.45–2.57 Å; Zn has 6 Cl at 2.36–2.58 Å; Cu has 5 or 6 Cl at 2.29–2.75 Å (uncounted ones from 2.78); Ni has 6 Cl at 2.34–2.46 Å.
By those neighbours, the Mn polyhedra share edges with one another and form isolated groups; the Zn polyhedra share edges with one another and form isolated groups; the Cu polyhedra share corners and edges with one another and form isolated groups; the Ni polyhedra share edges with one another and form isolated groups. All the bonds between cations and anions together form sheets.

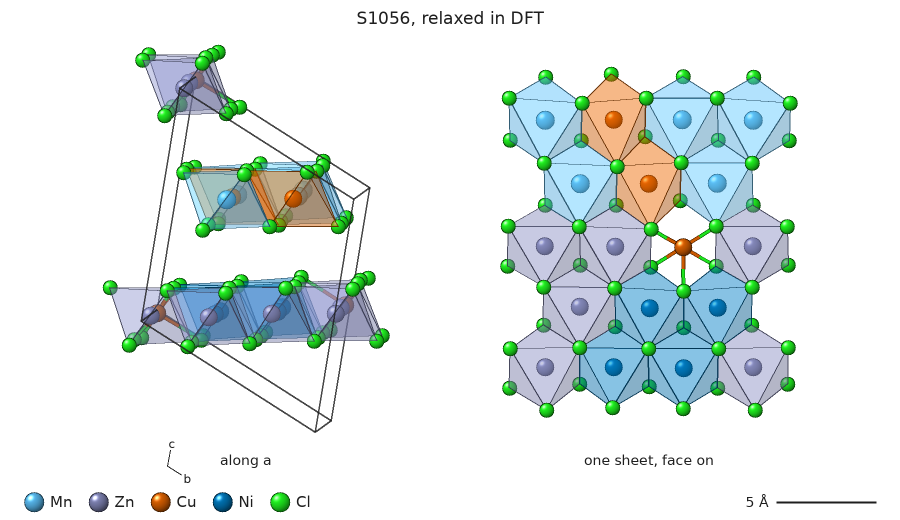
S1056, relaxed in DFT, seen along a (left) and as one sheet, face on (right), with its conventional cell outlined. Polyhedra are drawn round Mn, Zn, Cu and Ni where four to nine neighbours enclose it.

Volume 20.94 Å³/atom. Energy +2.3 meV/atom above DFT's lowest, where the learned potential had +1.9 above its own lowest of these.
On the final k-mesh, 3×3×2, the largest force is 0.009 eV/Å.
The gap is 0.28 eV, and the smallest direct one 0.82 eV.
The valence top lies at k = (0.000, 0.000, 0.000) in the calculated cell's axes in the up spin, and is 64% Mn d and 35% Cl p. Its inverse masses along x, y and z are 0.88, 0.00 and 0.05 per electron mass.
The conduction bottom lies at k = (0.333, 0.333, 0.500) in the calculated cell's axes in the down spin, and is 74% Cu d and 23% Cl p. Its inverse masses along x, y and z are 0.22, 0.03 and 0.08 per electron mass.
The net moment's size is 32.00 μB for the 54 atoms, with Cl 0.00 to 0.12, Mn 4.38, Ni 1.60 and Cu 0.55 in the atoms' spheres.
The relaxation and the bands in r²SCAN+rVV10 took 231.53 CPU core-hours.
The density of states per eV and atom, smeared by 0.1 eV, against the energy in eV from the valence top. An orbital's share counts only what lies in the atoms' spheres. Energies with no states are left out. Columns: total, Cl p, Mn d, Ni d, Cu s, Cu d, Zn s, Zn d, up, down.
-6.8: 0.10 0.01 0.00 0.00 0.00 0.00 0.00 0.09 0.06 0.05
-6.6: 1.48 0.07 0.00 0.00 0.00 0.00 0.01 1.20 0.79 0.70
-6.4: 2.20 0.09 0.00 0.00 0.00 0.00 0.01 1.80 1.09 1.11
-6.2: 1.57 0.04 0.00 0.00 0.00 0.00 0.00 1.39 0.76 0.82
-6.0: 0.23 0.01 0.00 0.00 0.00 0.00 0.00 0.19 0.12 0.11
-5.8: 0.26 0.05 0.00 0.00 0.00 0.01 0.02 0.05 0.16 0.10
-5.6: 0.48 0.10 0.00 0.01 0.01 0.02 0.04 0.06 0.31 0.17
-5.4: 0.72 0.15 0.01 0.02 0.02 0.08 0.03 0.07 0.49 0.23
-5.2: 0.99 0.21 0.01 0.06 0.02 0.12 0.02 0.06 0.67 0.32
-5.0: 1.17 0.27 0.01 0.14 0.02 0.05 0.01 0.05 0.76 0.41
-4.8: 1.16 0.29 0.02 0.11 0.01 0.04 0.01 0.04 0.66 0.50
-4.6: 0.99 0.26 0.03 0.06 0.00 0.04 0.00 0.04 0.53 0.47
-4.4: 0.96 0.25 0.04 0.05 0.00 0.04 0.00 0.03 0.47 0.49
-4.2: 0.83 0.22 0.05 0.04 0.00 0.06 0.00 0.03 0.46 0.37
-4.0: 0.87 0.23 0.06 0.03 0.00 0.09 0.00 0.02 0.50 0.37
-3.8: 1.01 0.27 0.06 0.03 0.00 0.14 0.00 0.02 0.56 0.45
-3.6: 1.08 0.30 0.03 0.04 0.00 0.15 0.00 0.02 0.53 0.55
-3.4: 1.25 0.36 0.03 0.06 0.00 0.16 0.00 0.02 0.60 0.64
-3.2: 1.34 0.40 0.03 0.07 0.00 0.16 0.00 0.02 0.60 0.74
-3.0: 1.43 0.43 0.03 0.09 0.00 0.19 0.00 0.02 0.62 0.81
-2.8: 1.39 0.38 0.04 0.10 0.00 0.25 0.00 0.02 0.64 0.75
-2.6: 1.43 0.34 0.05 0.18 0.00 0.30 0.00 0.02 0.79 0.64
-2.4: 1.39 0.33 0.07 0.21 0.00 0.25 0.00 0.02 0.77 0.62
-2.2: 1.32 0.31 0.13 0.21 0.00 0.20 0.00 0.02 0.76 0.56
-2.0: 1.52 0.37 0.18 0.18 0.00 0.24 0.00 0.05 0.83 0.70
-1.8: 1.58 0.42 0.24 0.12 0.00 0.19 0.00 0.06 0.85 0.73
-1.6: 1.16 0.32 0.16 0.13 0.00 0.10 0.00 0.05 0.63 0.53
-1.4: 0.94 0.17 0.03 0.43 0.00 0.05 0.00 0.02 0.25 0.69
-1.2: 0.93 0.21 0.02 0.32 0.00 0.10 0.00 0.01 0.55 0.38
-1.0: 0.60 0.18 0.02 0.09 0.00 0.10 0.00 0.00 0.57 0.02
-0.8: 0.37 0.10 0.01 0.04 0.00 0.11 0.00 0.00 0.21 0.16
-0.6: 0.23 0.05 0.02 0.01 0.00 0.09 0.00 0.00 0.05 0.17
-0.4: 0.39 0.08 0.19 0.00 0.00 0.01 0.00 0.00 0.37 0.02
-0.2: 0.22 0.05 0.11 0.00 0.00 0.00 0.00 0.00 0.22 0.00
0.0: 0.11 0.03 0.05 0.00 0.00 0.00 0.00 0.00 0.11 0.00
0.2: 0.10 0.02 0.00 0.00 0.00 0.05 0.00 0.00 0.01 0.09
0.4: 0.23 0.05 0.00 0.00 0.00 0.13 0.00 0.00 0.00 0.23
0.6: 0.04 0.01 0.00 0.00 0.00 0.02 0.00 0.00 0.00 0.04
1.6: 0.02 0.00 0.00 0.01 0.00 0.00 0.00 0.00 0.00 0.02
1.8: 0.35 0.03 0.00 0.26 0.00 0.00 0.00 0.00 0.00 0.35
2.0: 0.34 0.03 0.00 0.25 0.00 0.00 0.00 0.00 0.00 0.34
2.2: 0.03 0.00 0.00 0.02 0.00 0.00 0.00 0.00 0.00 0.03
3.0: 0.09 0.00 0.06 0.00 0.00 0.00 0.00 0.00 0.00 0.09
3.2: 0.25 0.01 0.18 0.00 0.00 0.00 0.00 0.00 0.00 0.25
3.4: 0.21 0.00 0.15 0.00 0.00 0.00 0.00 0.00 0.00 0.21
3.6: 0.31 0.01 0.24 0.00 0.00 0.00 0.01 0.00 0.00 0.31
3.8: 0.23 0.00 0.18 0.00 0.00 0.00 0.00 0.00 0.00 0.23
4.0: 0.10 0.01 0.03 0.00 0.00 0.00 0.02 0.00 0.05 0.05
4.2: 0.52 0.05 0.22 0.00 0.00 0.00 0.09 0.00 0.14 0.38
4.4: 0.62 0.06 0.25 0.00 0.00 0.00 0.12 0.00 0.17 0.45
4.6: 0.48 0.07 0.10 0.00 0.00 0.00 0.14 0.00 0.17 0.31
4.8: 0.13 0.02 0.01 0.00 0.00 0.00 0.05 0.00 0.02 0.10
5.2: 0.02 0.00 0.00 0.00 0.00 0.00 0.00 0.00 0.02 0.00
5.4: 0.09 0.01 0.00 0.00 0.01 0.00 0.00 0.00 0.08 0.01
5.6: 0.24 0.02 0.00 0.00 0.04 0.00 0.00 0.00 0.18 0.06
5.8: 0.31 0.03 0.00 0.00 0.06 0.00 0.00 0.00 0.20 0.11
6.0: 0.38 0.04 0.00 0.00 0.06 0.00 0.00 0.00 0.25 0.13

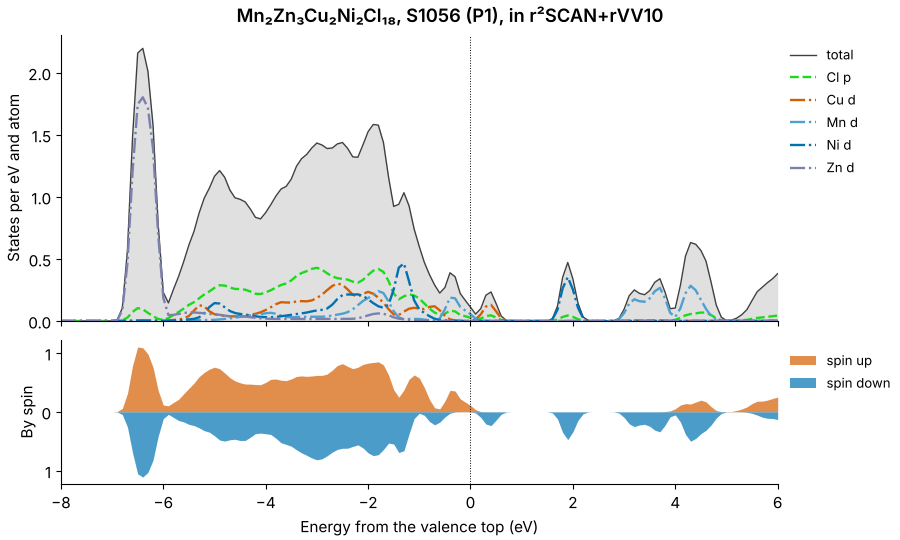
Density of states of S1056, smeared by 0.1 eV. The gap on the k-mesh is 0.28 eV. The valence top has most weight on Mn d, and the conduction bottom on Cu d. No bands along a path were calculated for this cell of 54 atoms.

S1180, one ordering of polymorph F3, has 54 atoms in the cell that was calculated.
Its relaxation, from the learned potential's structure, with the volume in Å³/atom, the pressure in GPa, the largest force in eV/Å and the energy in meV/atom above the last step's:
20.987 -0.02 0.056 +0.17
21.310 -0.32 0.053 +0.62
20.899 +0.16 0.021 0.00
Relaxed:
P1; a 10.458, b 10.695, c 12.663, α 97.4, β 106.0, γ 119.1
Mn 0.192 0.889 0.748
Mn 0.136 0.776 0.249
Mn 0.527 0.222 0.748
Mn 0.802 0.109 0.250
Zn 0.469 0.443 0.250
Zn 0.137 0.110 0.250
Zn 0.526 0.557 0.752
Zn 0.803 0.443 0.250
Zn 0.861 0.555 0.753
Zn 0.469 0.774 0.249
Cu 0.849 0.877 0.741
Cu 0.186 0.222 0.748
Cu 0.204 0.572 0.758
Cu 0.866 0.221 0.748
Ni 0.801 0.774 0.250
Ni 0.470 0.111 0.249
Ni 0.137 0.442 0.249
Ni 0.530 0.890 0.747
Cl 0.665 0.582 0.627
Cl 0.647 0.714 0.365
Cl 0.291 0.502 0.133
Cl 0.021 0.829 0.864
Cl 0.333 0.279 0.633
Cl 0.308 0.382 0.366
Cl 0.970 0.179 0.132
Cl 0.703 0.494 0.872
Cl 0.991 0.924 0.626
Cl 0.977 0.038 0.367
Cl 0.628 0.832 0.132
Cl 0.357 0.171 0.865
Cl 0.024 0.609 0.634
Cl 0.970 0.712 0.367
Cl 0.631 0.510 0.134
Cl 0.397 0.862 0.874
Cl 0.701 0.279 0.634
Cl 0.640 0.374 0.365
Cl 0.297 0.170 0.134
Cl 0.057 0.522 0.871
Cl 0.357 0.949 0.627
Cl 0.318 0.055 0.367
Cl 0.954 0.838 0.131
Cl 0.715 0.157 0.860
Cl 0.348 0.624 0.639
Cl 0.310 0.705 0.366
Cl 0.961 0.497 0.131
Cl 0.708 0.833 0.861
Cl 0.008 0.264 0.632
Cl 0.985 0.387 0.367
Cl 0.622 0.174 0.131
Cl 0.376 0.521 0.870
Cl 0.674 0.922 0.627
Cl 0.637 0.046 0.367
Cl 0.303 0.848 0.132
Cl 0.045 0.182 0.864
Mn has 6 Cl at 2.45–2.58 Å; Zn has 6 Cl at 2.38–2.54 Å; Cu has 5 or 6 Cl at 2.29–2.75 Å (uncounted ones from 2.77); Ni has 6 Cl at 2.36–2.44 Å.
By those neighbours, the Mn polyhedra share edges with one another and form isolated groups; the Zn polyhedra share edges with one another and form isolated groups; the Cu polyhedra share corners and edges with one another and form isolated groups; no two Ni share an anion. All the bonds between cations and anions together form sheets.

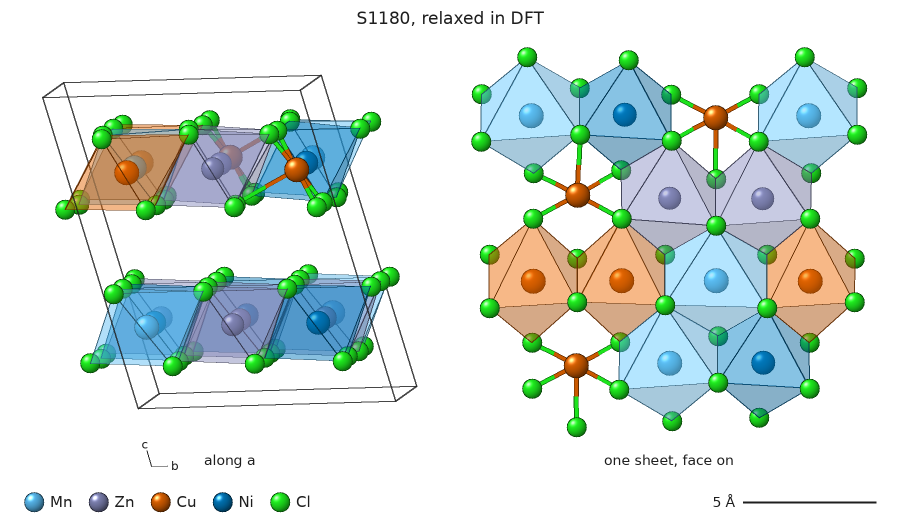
S1180, relaxed in DFT, seen along a (left) and as one sheet, face on (right), with its conventional cell outlined. Polyhedra are drawn round Mn, Zn, Cu and Ni where four to nine neighbours enclose it.

Volume 20.90 Å³/atom. Energy +2.4 meV/atom above DFT's lowest, where the learned potential had +2.1 above its own lowest of these.
On the final k-mesh, 3×3×2, the largest force is 0.025 eV/Å.
The gap is 0.39 eV, and the smallest direct one 0.88 eV.
The valence top lies at k = (0.000, 0.000, 0.500) in the calculated cell's axes in the up spin, and is 65% Mn d and 33% Cl p. Its inverse masses along x, y and z are 0.67, 0.02 and 0.02 per electron mass.
The conduction bottom lies at k = (0.000, 0.000, 0.500) in the calculated cell's axes in the down spin, and is 74% Cu d and 24% Cl p. Its inverse masses along x, y and z are -0.01, 0.01 and 0.01 per electron mass.
The net moment's size is 32.00 μB for the 54 atoms, with Cl 0.01 to 0.13, Mn 4.37, Ni 1.61 and Cu 0.55 in the atoms' spheres.
The relaxation and the bands in r²SCAN+rVV10 took 160.32 CPU core-hours.
The density of states per eV and atom, smeared by 0.1 eV, against the energy in eV from the valence top. An orbital's share counts only what lies in the atoms' spheres. Energies with no states are left out. Columns: total, Cl p, Mn d, Ni d, Cu s, Cu d, Zn s, Zn d, up, down.
-6.8: 0.03 0.00 0.00 0.00 0.00 0.00 0.00 0.02 0.02 0.01
-6.6: 1.07 0.05 0.00 0.00 0.00 0.00 0.00 0.87 0.58 0.48
-6.4: 2.34 0.10 0.00 0.00 0.00 0.00 0.01 1.93 1.18 1.16
-6.2: 1.90 0.05 0.00 0.00 0.00 0.00 0.00 1.66 0.90 1.00
-6.0: 0.25 0.01 0.00 0.00 0.00 0.00 0.00 0.20 0.12 0.13
-5.8: 0.26 0.05 0.00 0.00 0.01 0.01 0.02 0.03 0.19 0.07
-5.6: 0.56 0.12 0.00 0.01 0.01 0.02 0.04 0.06 0.33 0.23
-5.4: 0.67 0.14 0.00 0.01 0.02 0.09 0.03 0.05 0.40 0.27
-5.2: 0.84 0.18 0.01 0.06 0.02 0.11 0.02 0.05 0.58 0.25
-5.0: 1.08 0.24 0.01 0.15 0.01 0.05 0.01 0.06 0.81 0.27
-4.8: 1.29 0.31 0.02 0.14 0.01 0.04 0.01 0.06 0.76 0.53
-4.6: 1.12 0.29 0.02 0.07 0.00 0.04 0.00 0.04 0.51 0.61
-4.4: 0.90 0.24 0.03 0.04 0.00 0.04 0.00 0.03 0.41 0.49
-4.2: 0.77 0.20 0.05 0.04 0.00 0.05 0.00 0.02 0.46 0.31
-4.0: 0.95 0.25 0.07 0.04 0.00 0.09 0.00 0.02 0.57 0.37
-3.8: 0.93 0.25 0.05 0.04 0.00 0.13 0.00 0.02 0.47 0.46
-3.6: 1.01 0.28 0.04 0.03 0.00 0.13 0.00 0.02 0.51 0.49
-3.4: 1.21 0.36 0.04 0.05 0.00 0.14 0.00 0.02 0.61 0.61
-3.2: 1.41 0.43 0.04 0.08 0.00 0.15 0.00 0.02 0.63 0.78
-3.0: 1.40 0.42 0.03 0.08 0.00 0.19 0.00 0.02 0.57 0.83
-2.8: 1.35 0.37 0.04 0.09 0.00 0.26 0.00 0.01 0.66 0.69
-2.6: 1.49 0.35 0.06 0.20 0.00 0.32 0.00 0.02 0.85 0.65
-2.4: 1.51 0.36 0.08 0.24 0.00 0.27 0.00 0.02 0.83 0.67
-2.2: 1.27 0.31 0.12 0.18 0.00 0.19 0.00 0.02 0.71 0.56
-2.0: 1.52 0.36 0.21 0.17 0.00 0.22 0.00 0.04 0.84 0.68
-1.8: 1.54 0.41 0.21 0.15 0.00 0.18 0.00 0.06 0.83 0.71
-1.6: 1.20 0.32 0.12 0.19 0.00 0.12 0.00 0.05 0.57 0.63
-1.4: 0.99 0.21 0.04 0.38 0.00 0.07 0.00 0.03 0.30 0.69
-1.2: 0.90 0.22 0.03 0.28 0.00 0.09 0.00 0.01 0.55 0.35
-1.0: 0.63 0.19 0.03 0.08 0.00 0.11 0.00 0.00 0.62 0.02
-0.8: 0.33 0.09 0.01 0.02 0.00 0.11 0.00 0.00 0.20 0.13
-0.6: 0.26 0.06 0.02 0.01 0.00 0.10 0.00 0.00 0.06 0.20
-0.4: 0.36 0.08 0.17 0.00 0.00 0.02 0.00 0.00 0.33 0.03
-0.2: 0.28 0.06 0.14 0.00 0.00 0.00 0.00 0.00 0.28 0.00
0.0: 0.08 0.02 0.04 0.00 0.00 0.00 0.00 0.00 0.08 0.00
0.2: 0.02 0.00 0.00 0.00 0.00 0.01 0.00 0.00 0.00 0.02
0.4: 0.24 0.05 0.00 0.00 0.00 0.14 0.00 0.00 0.00 0.24
0.6: 0.11 0.02 0.00 0.00 0.00 0.06 0.00 0.00 0.00 0.11
1.6: 0.05 0.00 0.00 0.03 0.00 0.00 0.00 0.00 0.00 0.05
1.8: 0.48 0.04 0.00 0.36 0.00 0.00 0.00 0.00 0.00 0.48
2.0: 0.21 0.02 0.00 0.15 0.00 0.00 0.00 0.00 0.00 0.21
2.2: 0.01 0.00 0.00 0.01 0.00 0.00 0.00 0.00 0.00 0.01
3.0: 0.02 0.00 0.02 0.00 0.00 0.00 0.00 0.00 0.00 0.02
3.2: 0.18 0.00 0.13 0.00 0.00 0.00 0.00 0.00 0.00 0.18
3.4: 0.45 0.01 0.32 0.00 0.00 0.00 0.01 0.00 0.00 0.45
3.6: 0.39 0.01 0.29 0.00 0.00 0.00 0.00 0.00 0.00 0.39
3.8: 0.08 0.00 0.06 0.00 0.00 0.00 0.00 0.00 0.00 0.07
4.0: 0.07 0.01 0.03 0.00 0.00 0.00 0.01 0.00 0.02 0.04
4.2: 0.49 0.04 0.23 0.00 0.00 0.00 0.07 0.00 0.13 0.36
4.4: 0.68 0.07 0.27 0.00 0.00 0.00 0.13 0.00 0.20 0.48
4.6: 0.44 0.07 0.07 0.00 0.00 0.00 0.14 0.00 0.16 0.28
4.8: 0.16 0.03 0.01 0.00 0.00 0.00 0.06 0.00 0.04 0.13
5.0: 0.01 0.00 0.00 0.00 0.00 0.00 0.00 0.00 0.00 0.01
5.2: 0.01 0.00 0.00 0.00 0.00 0.00 0.00 0.00 0.01 0.00
5.4: 0.09 0.01 0.00 0.00 0.01 0.00 0.00 0.00 0.09 0.00
5.6: 0.17 0.02 0.00 0.00 0.03 0.00 0.00 0.00 0.14 0.03
5.8: 0.33 0.04 0.00 0.00 0.05 0.00 0.00 0.00 0.23 0.10
6.0: 0.42 0.05 0.00 0.00 0.07 0.00 0.00 0.00 0.27 0.15

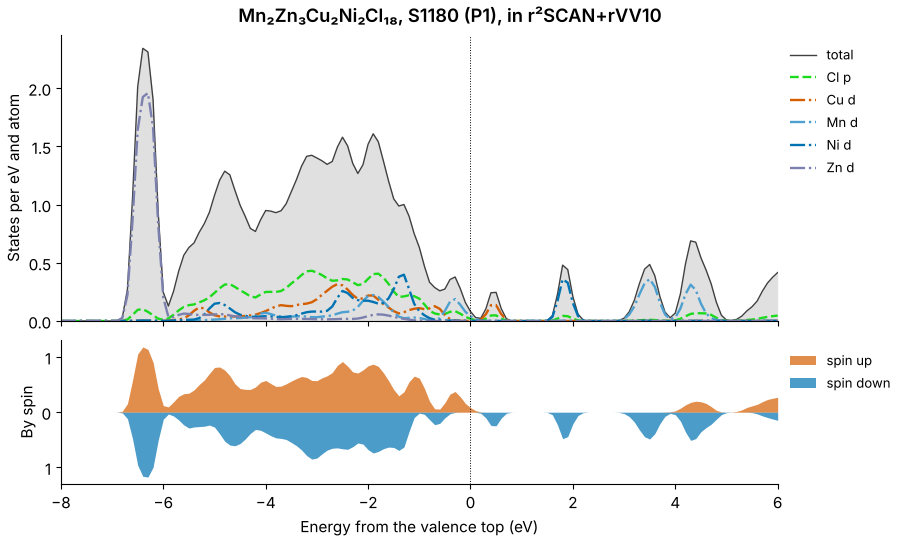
Density of states of S1180, smeared by 0.1 eV. The gap on the k-mesh is 0.39 eV. The valence top has most weight on Mn d, and the conduction bottom on Cu d. No bands along a path were calculated for this cell of 54 atoms.

S1393, an ordered state of polymorph S1409, has 54 atoms in the cell that was calculated.
Its relaxation, from the learned potential's structure, with the volume in Å³/atom, the pressure in GPa, the largest force in eV/Å and the energy in meV/atom above the last step's:
20.990 -0.06 0.053 +0.18
20.668 +0.29 0.057 +0.38
20.923 +0.09 0.024 0.00
Relaxed:
P1; a 10.467, b 10.705, c 12.318, α 72.3, β 90.0, γ 60.8
Mn 0.496 0.672 0.491
Mn 0.830 0.001 0.991
Mn 0.832 0.664 0.993
Mn 0.168 0.336 0.497
Zn 0.836 0.332 0.498
Zn 0.168 0.000 0.501
Zn 0.171 0.332 0.008
Zn 0.836 0.991 0.507
Zn 0.510 0.991 0.508
Zn 0.171 0.000 0.006
Cu 0.502 0.334 0.000
Cu 0.502 0.335 0.498
Cu 0.498 0.000 0.998
Cu 0.498 0.665 0.998
Ni 0.172 0.667 0.002
Ni 0.167 0.671 0.495
Ni 0.832 0.331 0.996
Ni 0.837 0.665 0.499
Cl 0.636 0.382 0.613
Cl 0.345 0.632 0.372
Cl 0.261 0.499 0.890
Cl 0.074 0.176 0.118
Cl 0.299 0.727 0.616
Cl 0.027 0.943 0.385
Cl 0.934 0.821 0.878
Cl 0.740 0.495 0.110
Cl 0.973 0.058 0.619
Cl 0.690 0.275 0.386
Cl 0.579 0.144 0.875
Cl 0.414 0.860 0.120
Cl 0.313 0.401 0.610
Cl 0.025 0.619 0.381
Cl 0.926 0.483 0.882
Cl 0.741 0.176 0.112
Cl 0.981 0.712 0.615
Cl 0.702 0.933 0.385
Cl 0.579 0.808 0.877
Cl 0.411 0.528 0.118
Cl 0.652 0.034 0.626
Cl 0.378 0.278 0.386
Cl 0.260 0.163 0.888
Cl 0.084 0.834 0.116
Cl 0.967 0.396 0.616
Cl 0.705 0.607 0.380
Cl 0.592 0.470 0.880
Cl 0.417 0.192 0.120
Cl 0.649 0.713 0.617
Cl 0.360 0.958 0.381
Cl 0.258 0.827 0.888
Cl 0.086 0.507 0.119
Cl 0.308 0.055 0.620
Cl 0.026 0.275 0.378
Cl 0.925 0.167 0.881
Cl 0.736 0.839 0.113
Mn has 6 Cl at 2.43–2.60 Å; Zn has 6 Cl at 2.36–2.58 Å; Cu has 5 or 6 Cl at 2.27–2.73 Å (uncounted ones from 2.74); Ni has 6 Cl at 2.36–2.44 Å.
By those neighbours, the Mn polyhedra share edges with one another and form isolated groups; the Zn polyhedra share edges with one another and form isolated groups and chains; the Cu polyhedra share corners and edges with one another and form isolated groups and chains; the Ni polyhedra share edges with one another and form isolated groups. All the bonds between cations and anions together form sheets.

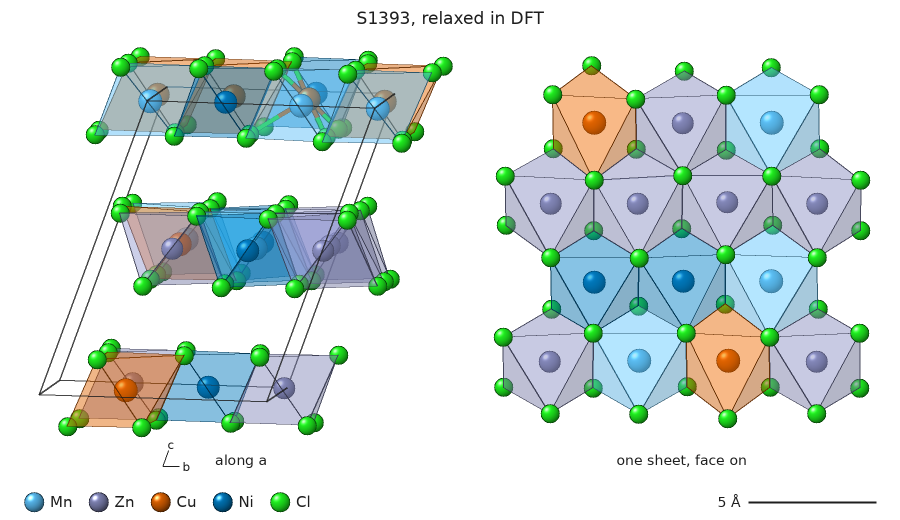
S1393, relaxed in DFT, seen along a (left) and as one sheet, face on (right), with its conventional cell outlined. Polyhedra are drawn round Mn, Zn, Cu and Ni where four to nine neighbours enclose it.

Volume 20.92 Å³/atom. Energy +3.1 meV/atom above DFT's lowest, where the learned potential had +2.4 above its own lowest of these.
On the final k-mesh, 3×3×2, the largest force is 0.023 eV/Å.
The gap is 0.26 eV, and the smallest direct one 0.80 eV.
The valence top lies at k = (0.000, 0.000, 0.000) in the calculated cell's axes in the up spin, and is 66% Mn d and 32% Cl p. Its inverse masses along x, y and z are 0.67, 0.02 and 0.03 per electron mass.
The conduction bottom lies at k = (-0.333, 0.333, 0.000) in the calculated cell's axes in the down spin, and is 73% Cu d and 24% Cl p. Its inverse masses along x, y and z are 0.18, 0.06 and 0.04 per electron mass.
The net moment's size is 32.00 μB for the 54 atoms, with Cl 0.00 to 0.12, Mn 4.37, Ni 1.61 and Cu 0.55 in the atoms' spheres.
The relaxation and the bands in r²SCAN+rVV10 took 11504 s on 60 CPU cores (AMD EPYC).
The density of states per eV and atom, smeared by 0.1 eV, against the energy in eV from the valence top. An orbital's share counts only what lies in the atoms' spheres. Energies with no states are left out. Columns: total, Cl p, Mn d, Ni d, Cu s, Cu d, Zn s, Zn d, up, down.
-6.8: 0.05 0.00 0.00 0.00 0.00 0.00 0.00 0.04 0.03 0.02
-6.6: 1.13 0.05 0.00 0.00 0.00 0.00 0.00 0.93 0.61 0.53
-6.4: 2.26 0.10 0.00 0.00 0.00 0.00 0.01 1.85 1.14 1.12
-6.2: 1.82 0.05 0.00 0.00 0.00 0.00 0.01 1.59 0.87 0.95
-6.0: 0.32 0.01 0.00 0.00 0.00 0.00 0.00 0.27 0.15 0.16
-5.8: 0.20 0.04 0.00 0.00 0.00 0.01 0.02 0.03 0.14 0.06
-5.6: 0.47 0.10 0.00 0.01 0.01 0.02 0.03 0.06 0.30 0.17
-5.4: 0.78 0.16 0.01 0.02 0.02 0.08 0.04 0.08 0.51 0.27
-5.2: 0.93 0.20 0.01 0.06 0.02 0.12 0.02 0.06 0.61 0.31
-5.0: 1.10 0.25 0.01 0.15 0.02 0.05 0.01 0.05 0.76 0.34
-4.8: 1.18 0.29 0.02 0.13 0.01 0.04 0.01 0.04 0.72 0.47
-4.6: 1.11 0.29 0.02 0.07 0.00 0.04 0.01 0.04 0.54 0.57
-4.4: 0.91 0.24 0.03 0.04 0.00 0.04 0.00 0.03 0.44 0.47
-4.2: 0.80 0.21 0.05 0.04 0.00 0.05 0.00 0.03 0.45 0.35
-4.0: 0.89 0.23 0.06 0.04 0.00 0.09 0.00 0.02 0.51 0.38
-3.8: 0.94 0.25 0.05 0.03 0.00 0.12 0.00 0.02 0.50 0.45
-3.6: 1.04 0.29 0.04 0.04 0.00 0.14 0.00 0.02 0.53 0.52
-3.4: 1.22 0.35 0.04 0.05 0.00 0.15 0.00 0.02 0.60 0.61
-3.2: 1.40 0.42 0.04 0.07 0.00 0.17 0.00 0.02 0.64 0.76
-3.0: 1.45 0.43 0.04 0.08 0.00 0.18 0.00 0.02 0.64 0.81
-2.8: 1.35 0.37 0.04 0.10 0.00 0.24 0.00 0.02 0.64 0.71
-2.6: 1.44 0.35 0.06 0.18 0.00 0.30 0.00 0.02 0.78 0.66
-2.4: 1.47 0.34 0.07 0.26 0.00 0.26 0.00 0.02 0.84 0.63
-2.2: 1.32 0.31 0.12 0.20 0.00 0.21 0.00 0.02 0.75 0.57
-2.0: 1.44 0.35 0.19 0.15 0.00 0.22 0.00 0.04 0.78 0.66
-1.8: 1.60 0.43 0.22 0.14 0.00 0.19 0.00 0.06 0.85 0.75
-1.6: 1.26 0.35 0.14 0.17 0.00 0.11 0.00 0.05 0.63 0.63
-1.4: 1.00 0.19 0.04 0.43 0.00 0.05 0.00 0.02 0.26 0.73
-1.2: 0.89 0.22 0.03 0.26 0.00 0.10 0.00 0.01 0.57 0.32
-1.0: 0.63 0.19 0.03 0.09 0.00 0.11 0.00 0.00 0.62 0.01
-0.8: 0.32 0.09 0.01 0.03 0.00 0.10 0.00 0.00 0.20 0.13
-0.6: 0.25 0.05 0.02 0.01 0.00 0.11 0.00 0.00 0.04 0.21
-0.4: 0.32 0.07 0.15 0.00 0.00 0.01 0.00 0.00 0.29 0.02
-0.2: 0.30 0.07 0.15 0.00 0.00 0.00 0.00 0.00 0.30 0.00
0.0: 0.11 0.02 0.05 0.00 0.00 0.00 0.00 0.00 0.11 0.00
0.2: 0.07 0.01 0.00 0.00 0.00 0.03 0.00 0.00 0.00 0.06
0.4: 0.22 0.04 0.00 0.00 0.00 0.12 0.00 0.00 0.00 0.22
0.6: 0.09 0.02 0.00 0.00 0.00 0.05 0.00 0.00 0.00 0.09
1.6: 0.04 0.00 0.00 0.03 0.00 0.00 0.00 0.00 0.00 0.04
1.8: 0.46 0.04 0.00 0.35 0.00 0.00 0.00 0.00 0.00 0.46
2.0: 0.23 0.02 0.00 0.17 0.00 0.00 0.00 0.00 0.00 0.23
2.2: 0.01 0.00 0.00 0.00 0.00 0.00 0.00 0.00 0.00 0.01
3.0: 0.01 0.00 0.00 0.00 0.00 0.00 0.00 0.00 0.00 0.01
3.2: 0.15 0.00 0.10 0.00 0.00 0.00 0.00 0.00 0.00 0.15
3.4: 0.45 0.01 0.32 0.00 0.00 0.00 0.01 0.00 0.00 0.45
3.6: 0.41 0.01 0.31 0.00 0.00 0.00 0.00 0.00 0.00 0.41
3.8: 0.11 0.00 0.08 0.00 0.00 0.00 0.00 0.00 0.00 0.10
4.0: 0.06 0.01 0.02 0.00 0.00 0.00 0.01 0.00 0.03 0.03
4.2: 0.46 0.04 0.20 0.00 0.00 0.00 0.07 0.00 0.13 0.33
4.4: 0.70 0.07 0.29 0.00 0.00 0.00 0.13 0.00 0.20 0.50
4.6: 0.47 0.07 0.09 0.00 0.00 0.00 0.14 0.00 0.16 0.31
4.8: 0.16 0.03 0.01 0.00 0.00 0.00 0.06 0.00 0.04 0.12
5.0: 0.01 0.00 0.00 0.00 0.00 0.00 0.00 0.00 0.00 0.01
5.2: 0.02 0.00 0.00 0.00 0.00 0.00 0.00 0.00 0.02 0.00
5.4: 0.08 0.01 0.00 0.00 0.01 0.00 0.00 0.00 0.08 0.00
5.6: 0.18 0.02 0.00 0.00 0.03 0.00 0.00 0.00 0.14 0.04
5.8: 0.34 0.04 0.00 0.00 0.06 0.00 0.00 0.00 0.24 0.10
6.0: 0.45 0.05 0.00 0.00 0.07 0.00 0.00 0.00 0.30 0.15
6.2: 0.44 0.05 0.00 0.00 0.05 0.00 0.00 0.00 0.26 0.18
6.4: 0.33 0.03 0.00 0.00 0.01 0.00 0.00 0.00 0.15 0.18
6.6: 0.29 0.02 0.00 0.00 0.00 0.00 0.00 0.00 0.11 0.18
6.8: 0.30 0.01 0.00 0.00 0.00 0.00 0.00 0.00 0.15 0.15
7.0: 0.47 0.03 0.00 0.00 0.00 0.00 0.00 0.00 0.24 0.23
7.2: 0.63 0.04 0.00 0.00 0.00 0.00 0.00 0.00 0.33 0.30
7.4: 0.61 0.04 0.00 0.00 0.00 0.00 0.00 0.00 0.23 0.37
7.6: 0.49 0.03 0.00 0.00 0.00 0.00 0.00 0.00 0.20 0.30
7.8: 0.40 0.02 0.00 0.00 0.00 0.00 0.00 0.00 0.17 0.23
8.0: 0.33 0.02 0.00 0.00 0.00 0.00 0.00 0.00 0.16 0.17
8.2: 0.42 0.03 0.00 0.00 0.00 0.00 0.00 0.00 0.24 0.18
8.4: 0.56 0.03 0.00 0.00 0.00 0.00 0.00 0.00 0.32 0.24
8.6: 0.56 0.03 0.01 0.00 0.00 0.00 0.00 0.01 0.29 0.27

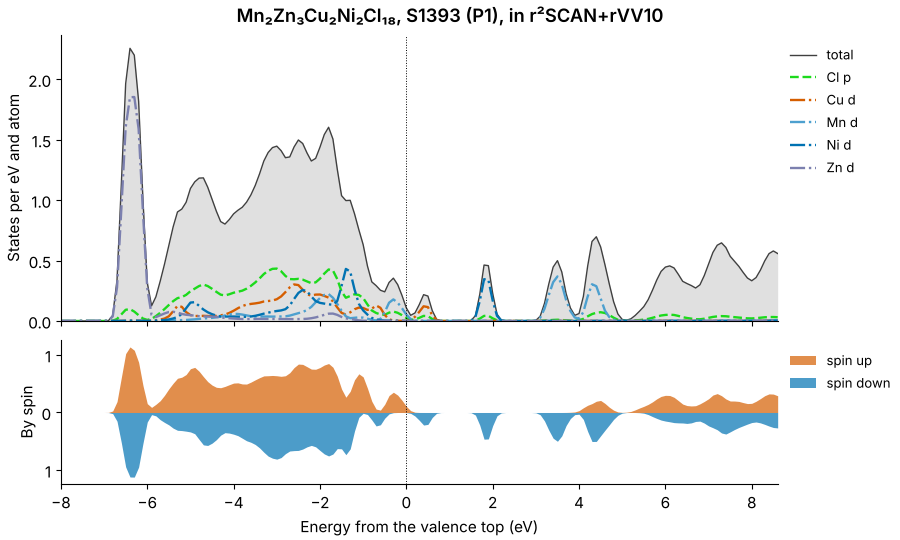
Density of states of S1393, smeared by 0.1 eV. The gap on the k-mesh is 0.26 eV. The valence top has most weight on Mn d, and the conduction bottom on Cu d. No bands along a path were calculated for this cell of 54 atoms.

S1409, an ordered state, has 54 atoms in the cell that was calculated.
Its relaxation, from the learned potential's structure, with the volume in Å³/atom, the pressure in GPa, the largest force in eV/Å and the energy in meV/atom above the last step's:
20.986 -0.06 0.055 +0.14
20.663 +0.21 0.059 +0.35
20.943 +0.31 0.064 -0.01
21.139 -0.11 0.061 +0.27
21.063 -0.07 0.050 +0.07
21.034 -0.12 0.034 +0.04
20.892 +0.01 0.095 -0.02
20.915 +0.08 0.029 -0.04
20.991 +0.10 0.056 0.00
21.239 -0.10 0.065 +0.39
21.046 -0.10 0.046 +0.05
21.007 -0.14 0.016 +0.01
20.989 -0.03 0.024 0.00
Relaxed:
P1; a 10.473, b 10.710, c 12.347, α 72.2, β 89.9, γ 60.9
Mn 0.496 0.672 0.492
Mn 0.832 0.667 0.995
Mn 0.168 0.335 0.500
Mn 0.831 0.331 0.993
Zn 0.835 0.331 0.499
Zn 0.165 0.001 0.500
Zn 0.173 0.333 0.008
Zn 0.164 0.676 0.491
Zn 0.509 0.991 0.510
Zn 0.172 0.998 0.006
Cu 0.499 0.333 0.999
Cu 0.503 0.330 0.501
Cu 0.502 0.000 0.999
Cu 0.498 0.666 0.000
Ni 0.170 0.669 0.005
Ni 0.834 0.997 0.995
Ni 0.834 0.995 0.502
Ni 0.834 0.666 0.498
Cl 0.635 0.382 0.612
Cl 0.347 0.631 0.370
Cl 0.256 0.502 0.891
Cl 0.084 0.170 0.120
Cl 0.299 0.729 0.616
Cl 0.018 0.954 0.381
Cl 0.929 0.830 0.884
Cl 0.736 0.503 0.115
Cl 0.969 0.056 0.615
Cl 0.692 0.268 0.389
Cl 0.593 0.137 0.880
Cl 0.417 0.859 0.119
Cl 0.316 0.393 0.614
Cl 0.021 0.617 0.381
Cl 0.931 0.491 0.879
Cl 0.742 0.161 0.110
Cl 0.972 0.723 0.611
Cl 0.702 0.935 0.387
Cl 0.580 0.808 0.878
Cl 0.410 0.527 0.119
Cl 0.654 0.033 0.624
Cl 0.376 0.277 0.387
Cl 0.263 0.163 0.887
Cl 0.076 0.840 0.114
Cl 0.964 0.396 0.617
Cl 0.704 0.607 0.380
Cl 0.580 0.475 0.876
Cl 0.417 0.192 0.120
Cl 0.648 0.713 0.618
Cl 0.360 0.958 0.382
Cl 0.259 0.826 0.890
Cl 0.085 0.508 0.120
Cl 0.306 0.054 0.620
Cl 0.025 0.277 0.379
Cl 0.926 0.151 0.881
Cl 0.741 0.844 0.112
Mn has 6 Cl at 2.44–2.60 Å; Zn has 6 Cl at 2.36–2.58 Å; Cu has 6 Cl at 2.27–2.73 Å; Ni has 6 Cl at 2.36–2.44 Å.
By those neighbours, the Mn polyhedra share edges with one another and form isolated groups; the Zn polyhedra share edges with one another and form isolated groups; the Cu polyhedra share edges with one another and form isolated groups and chains; the Ni polyhedra share edges with one another and form isolated groups. All the bonds between cations and anions together form sheets.

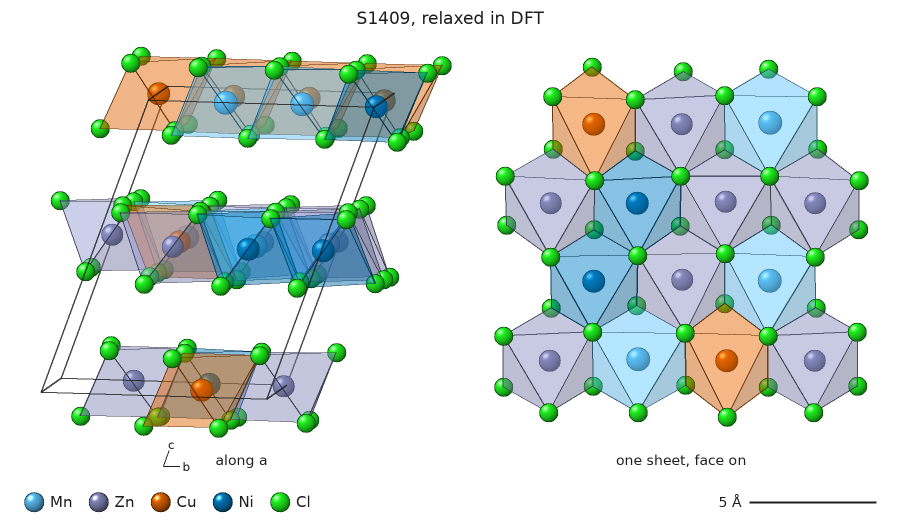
S1409, relaxed in DFT, seen along a (left) and as one sheet, face on (right), with its conventional cell outlined. Polyhedra are drawn round Mn, Zn, Cu and Ni.

Volume 20.99 Å³/atom. Energy +3.0 meV/atom above DFT's lowest, where the learned potential had +2.5 above its own lowest of these.
On the final k-mesh, 3×3×2, the largest force is 0.024 eV/Å.
The gap is 0.31 eV, and the smallest direct one 0.82 eV.
The valence top lies at k = (0.000, 0.000, 0.000) in the calculated cell's axes in the up spin, and is 66% Mn d and 32% Cl p. Its inverse masses along x, y and z are 0.54, 0.03 and 0.04 per electron mass.
The conduction bottom lies at k = (0.333, 0.333, 0.000) in the calculated cell's axes in the down spin, and is 73% Cu d and 24% Cl p. Its inverse masses along x, y and z are 0.17, 0.05 and 0.03 per electron mass.
The net moment's size is 32.00 μB for the 54 atoms, with Cl 0.02 to 0.12, Mn 4.38, Ni 1.61 and Cu 0.55 in the atoms' spheres.
The relaxation and the bands in r²SCAN+rVV10 took 4822 s on 60 CPU cores (Intel(R) Xeon(R) Processor), not counting earlier runs of it.
The density of states per eV and atom, smeared by 0.1 eV, against the energy in eV from the valence top. An orbital's share counts only what lies in the atoms' spheres. Energies with no states are left out. Columns: total, Cl p, Mn d, Ni d, Cu s, Cu d, Zn s, Zn d, up, down.
-6.8: 0.01 0.00 0.00 0.00 0.00 0.00 0.00 0.01 0.01 0.00
-6.6: 0.60 0.03 0.00 0.00 0.00 0.00 0.00 0.50 0.34 0.27
-6.4: 2.25 0.10 0.00 0.00 0.00 0.00 0.01 1.85 1.16 1.10
-6.2: 2.14 0.07 0.00 0.00 0.00 0.00 0.01 1.84 1.04 1.11
-6.0: 0.54 0.01 0.00 0.00 0.00 0.00 0.00 0.47 0.25 0.29
-5.8: 0.16 0.03 0.00 0.00 0.00 0.01 0.01 0.03 0.12 0.04
-5.6: 0.50 0.11 0.00 0.01 0.01 0.02 0.04 0.07 0.31 0.19
-5.4: 0.62 0.13 0.00 0.01 0.01 0.06 0.04 0.06 0.37 0.26
-5.2: 0.85 0.18 0.01 0.04 0.02 0.13 0.02 0.06 0.60 0.25
-5.0: 1.04 0.23 0.01 0.14 0.02 0.05 0.01 0.05 0.72 0.32
-4.8: 1.14 0.27 0.02 0.13 0.01 0.04 0.01 0.05 0.74 0.41
-4.6: 1.21 0.31 0.02 0.08 0.00 0.05 0.01 0.04 0.61 0.60
-4.4: 0.95 0.25 0.02 0.05 0.00 0.04 0.00 0.04 0.41 0.53
-4.2: 0.77 0.20 0.04 0.04 0.00 0.05 0.00 0.03 0.42 0.35
-4.0: 0.87 0.23 0.07 0.04 0.00 0.08 0.00 0.02 0.53 0.34
-3.8: 0.96 0.25 0.06 0.03 0.00 0.12 0.00 0.02 0.53 0.42
-3.6: 1.06 0.29 0.05 0.04 0.00 0.14 0.00 0.02 0.54 0.52
-3.4: 1.18 0.34 0.03 0.05 0.00 0.15 0.00 0.02 0.59 0.60
-3.2: 1.35 0.40 0.03 0.07 0.00 0.16 0.00 0.02 0.63 0.72
-3.0: 1.44 0.44 0.03 0.07 0.00 0.18 0.00 0.02 0.62 0.82
-2.8: 1.39 0.39 0.04 0.10 0.00 0.22 0.00 0.02 0.63 0.76
-2.6: 1.40 0.35 0.05 0.16 0.00 0.29 0.00 0.02 0.74 0.66
-2.4: 1.48 0.34 0.07 0.24 0.00 0.29 0.00 0.02 0.85 0.63
-2.2: 1.36 0.32 0.11 0.23 0.00 0.20 0.00 0.02 0.77 0.59
-2.0: 1.43 0.34 0.18 0.16 0.00 0.22 0.00 0.04 0.79 0.64
-1.8: 1.50 0.39 0.21 0.12 0.00 0.20 0.00 0.05 0.78 0.72
-1.6: 1.40 0.39 0.17 0.16 0.00 0.13 0.00 0.06 0.71 0.69
-1.4: 1.04 0.22 0.07 0.38 0.00 0.06 0.00 0.03 0.36 0.69
-1.2: 0.94 0.21 0.02 0.33 0.00 0.09 0.00 0.01 0.48 0.46
-1.0: 0.68 0.20 0.02 0.11 0.00 0.11 0.00 0.00 0.65 0.03
-0.8: 0.37 0.11 0.01 0.04 0.00 0.09 0.00 0.00 0.28 0.09
-0.6: 0.27 0.06 0.01 0.01 0.00 0.13 0.00 0.00 0.03 0.24
-0.4: 0.26 0.06 0.12 0.00 0.00 0.02 0.00 0.00 0.22 0.04
-0.2: 0.36 0.08 0.18 0.00 0.00 0.00 0.00 0.00 0.36 0.00
0.0: 0.14 0.03 0.07 0.00 0.00 0.00 0.00 0.00 0.14 0.00
0.2: 0.04 0.01 0.00 0.00 0.00 0.02 0.00 0.00 0.01 0.04
0.4: 0.20 0.04 0.00 0.00 0.00 0.11 0.00 0.00 0.00 0.20
0.6: 0.13 0.02 0.00 0.00 0.00 0.07 0.00 0.00 0.00 0.13
1.6: 0.02 0.00 0.00 0.01 0.00 0.00 0.00 0.00 0.00 0.02
1.8: 0.35 0.03 0.00 0.27 0.00 0.00 0.00 0.00 0.00 0.35
2.0: 0.35 0.03 0.00 0.26 0.00 0.00 0.00 0.00 0.00 0.35
2.2: 0.02 0.00 0.00 0.01 0.00 0.00 0.00 0.00 0.00 0.02
3.2: 0.10 0.00 0.07 0.00 0.00 0.00 0.00 0.00 0.00 0.10
3.4: 0.42 0.01 0.29 0.00 0.00 0.00 0.01 0.00 0.00 0.42
3.6: 0.47 0.01 0.35 0.00 0.00 0.00 0.01 0.00 0.00 0.47
3.8: 0.12 0.00 0.09 0.00 0.00 0.00 0.00 0.00 0.00 0.12
4.0: 0.03 0.00 0.01 0.00 0.00 0.00 0.00 0.00 0.01 0.02
4.2: 0.31 0.03 0.14 0.00 0.00 0.00 0.05 0.00 0.10 0.21
4.4: 0.73 0.07 0.33 0.00 0.00 0.00 0.12 0.00 0.20 0.53
4.6: 0.53 0.07 0.12 0.00 0.00 0.00 0.15 0.00 0.19 0.34
4.8: 0.23 0.04 0.02 0.00 0.00 0.00 0.08 0.00 0.05 0.18
5.0: 0.02 0.00 0.00 0.00 0.00 0.00 0.01 0.00 0.00 0.02
5.2: 0.01 0.00 0.00 0.00 0.00 0.00 0.00 0.00 0.01 0.00
5.4: 0.05 0.01 0.00 0.00 0.01 0.00 0.00 0.00 0.05 0.00
5.6: 0.16 0.02 0.00 0.00 0.03 0.00 0.00 0.00 0.14 0.02
5.8: 0.33 0.03 0.00 0.00 0.05 0.00 0.00 0.00 0.23 0.09
6.0: 0.45 0.05 0.00 0.00 0.07 0.00 0.00 0.00 0.29 0.15
6.2: 0.44 0.05 0.00 0.00 0.05 0.00 0.00 0.00 0.27 0.17
6.4: 0.32 0.03 0.00 0.00 0.02 0.00 0.00 0.00 0.16 0.16
6.6: 0.30 0.02 0.00 0.00 0.00 0.00 0.00 0.00 0.12 0.18
6.8: 0.30 0.01 0.00 0.00 0.00 0.00 0.00 0.00 0.13 0.17
7.0: 0.44 0.02 0.00 0.00 0.00 0.00 0.00 0.00 0.22 0.22
7.2: 0.61 0.04 0.00 0.00 0.00 0.00 0.00 0.00 0.33 0.28
7.4: 0.63 0.04 0.00 0.00 0.00 0.00 0.00 0.00 0.26 0.38
7.6: 0.51 0.03 0.00 0.00 0.00 0.00 0.00 0.00 0.19 0.32
7.8: 0.42 0.03 0.00 0.00 0.00 0.00 0.00 0.00 0.18 0.24
8.0: 0.37 0.02 0.00 0.00 0.00 0.00 0.00 0.00 0.17 0.19
8.2: 0.40 0.03 0.00 0.00 0.00 0.00 0.00 0.00 0.23 0.17
8.4: 0.52 0.03 0.00 0.00 0.00 0.00 0.00 0.00 0.32 0.20

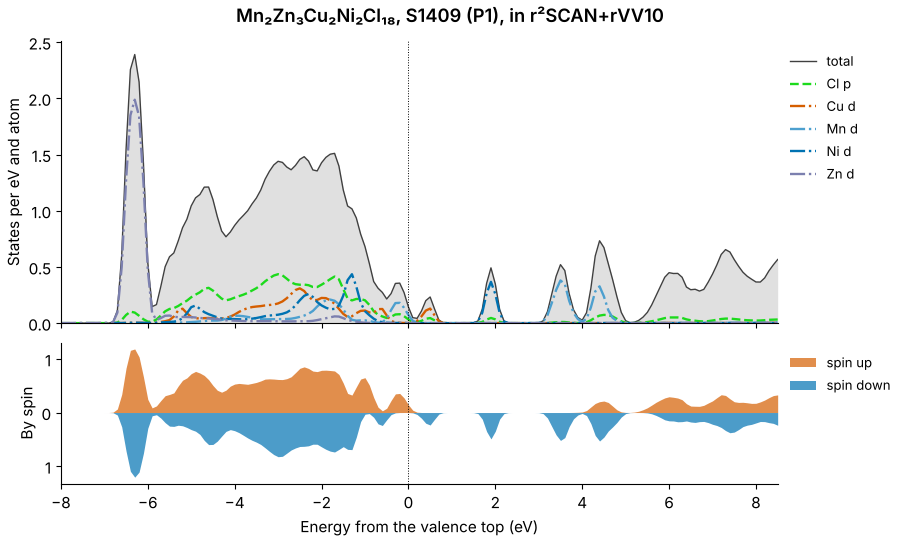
Density of states of S1409, smeared by 0.1 eV. The gap on the k-mesh is 0.31 eV. The valence top has most weight on Mn d, and the conduction bottom on Cu d. No bands along a path were calculated for this cell of 54 atoms.

S1534, an ordered state of polymorph S1409, has 54 atoms in the cell that was calculated.
Its relaxation, from the learned potential's structure, with the volume in Å³/atom, the pressure in GPa, the largest force in eV/Å and the energy in meV/atom above the last step's:
20.993 -0.04 0.058 +0.18
21.317 -0.37 0.053 +0.73
20.877 +0.12 0.074 +0.02
20.891 +0.16 0.042 +0.01
20.886 +0.14 0.040 0.00
Relaxed:
P1; a 10.461, b 10.712, c 12.299, α 107.6, β 90.1, γ 119.2
Mn 0.833 0.668 0.500
Mn 0.831 0.327 0.495
Mn 0.167 0.996 0.993
Mn 0.502 0.333 0.994
Zn 0.161 0.333 0.006
Zn 0.159 0.324 0.491
Zn 0.173 0.008 0.506
Zn 0.833 0.665 0.994
Zn 0.500 0.008 0.509
Zn 0.828 0.999 0.009
Cu 0.166 0.666 0.000
Cu 0.169 0.668 0.500
Cu 0.499 0.997 0.001
Cu 0.834 0.332 0.000
Ni 0.829 0.995 0.501
Ni 0.493 0.665 0.004
Ni 0.496 0.666 0.500
Ni 0.498 0.337 0.500
Cl 0.988 0.616 0.616
Cl 0.021 0.369 0.372
Cl 0.247 0.508 0.889
Cl 0.741 0.819 0.118
Cl 0.967 0.263 0.617
Cl 0.020 0.045 0.383
Cl 0.244 0.175 0.878
Cl 0.760 0.497 0.114
Cl 0.970 0.948 0.619
Cl 0.042 0.725 0.386
Cl 0.277 0.856 0.876
Cl 0.724 0.139 0.122
Cl 0.300 0.611 0.611
Cl 0.366 0.396 0.383
Cl 0.581 0.512 0.881
Cl 0.086 0.824 0.114
Cl 0.307 0.287 0.615
Cl 0.366 0.068 0.386
Cl 0.610 0.189 0.877
Cl 0.059 0.473 0.121
Cl 0.315 0.966 0.626
Cl 0.354 0.720 0.389
Cl 0.573 0.831 0.891
Cl 0.078 0.159 0.121
Cl 0.626 0.606 0.616
Cl 0.686 0.388 0.380
Cl 0.939 0.526 0.879
Cl 0.393 0.805 0.120
Cl 0.636 0.287 0.619
Cl 0.684 0.042 0.385
Cl 0.909 0.169 0.889
Cl 0.413 0.499 0.119
Cl 0.636 0.935 0.616
Cl 0.688 0.727 0.384
Cl 0.908 0.836 0.879
Cl 0.424 0.161 0.115
Mn has 6 Cl at 2.45–2.59 Å; Zn has 6 Cl at 2.36–2.58 Å; Cu has 6 Cl at 2.28–2.73 Å; Ni has 6 Cl at 2.37–2.43 Å.
By those neighbours, the Mn polyhedra share edges with one another and form isolated groups; the Zn polyhedra share edges with one another and form isolated groups; the Cu polyhedra share edges with one another and form isolated groups and chains; the Ni polyhedra share edges with one another and form isolated groups. All the bonds between cations and anions together form sheets.

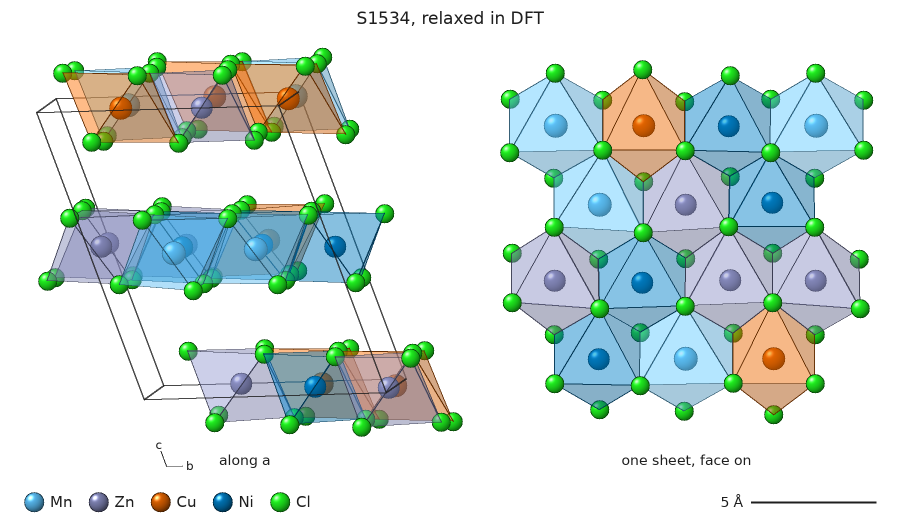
S1534, relaxed in DFT, seen along a (left) and as one sheet, face on (right), with its conventional cell outlined. Polyhedra are drawn round Mn, Zn, Cu and Ni.

Volume 20.89 Å³/atom. Energy +3.2 meV/atom above DFT's lowest, where the learned potential had +2.6 above its own lowest of these.
On the final k-mesh, 3×3×2, the largest force is 0.041 eV/Å.
The gap is 0.28 eV, and the smallest direct one 0.83 eV.
The valence top lies at k = (0.000, 0.000, 0.000) in the calculated cell's axes in the up spin, and is 66% Mn d and 32% Cl p. Its inverse masses along x, y and z are 0.66, 0.02 and 0.02 per electron mass.
The conduction bottom lies at k = (0.333, 0.333, 0.000) in the calculated cell's axes in the down spin, and is 74% Cu d and 25% Cl p. Its inverse masses along x, y and z are 0.15, 0.04 and 0.04 per electron mass.
The net moment's size is 32.00 μB for the 54 atoms, with Cl 0.00 to 0.11, Mn 4.37, Ni 1.60 and Cu 0.55 in the atoms' spheres.
The relaxation and the bands in r²SCAN+rVV10 took 9992 s on 60 CPU cores (Intel(R) Xeon(R) Processor).
The density of states per eV and atom, smeared by 0.1 eV, against the energy in eV from the valence top. An orbital's share counts only what lies in the atoms' spheres. Energies with no states are left out. Columns: total, Cl p, Mn d, Ni d, Cu s, Cu d, Zn s, Zn d, up, down.
-6.8: 0.03 0.00 0.00 0.00 0.00 0.00 0.00 0.02 0.02 0.01
-6.6: 1.04 0.05 0.00 0.00 0.00 0.00 0.00 0.86 0.57 0.47
-6.4: 2.43 0.11 0.00 0.00 0.00 0.00 0.01 1.98 1.22 1.20
-6.2: 1.84 0.05 0.00 0.00 0.00 0.00 0.01 1.60 0.87 0.97
-6.0: 0.23 0.01 0.00 0.00 0.00 0.00 0.00 0.20 0.11 0.13
-5.8: 0.24 0.05 0.00 0.00 0.00 0.01 0.02 0.04 0.19 0.05
-5.6: 0.56 0.12 0.00 0.01 0.01 0.02 0.04 0.07 0.32 0.24
-5.4: 0.72 0.15 0.01 0.02 0.01 0.09 0.03 0.06 0.46 0.26
-5.2: 0.91 0.19 0.01 0.07 0.02 0.11 0.02 0.06 0.64 0.27
-5.0: 1.12 0.25 0.01 0.15 0.02 0.05 0.01 0.06 0.78 0.33
-4.8: 1.22 0.30 0.02 0.11 0.01 0.04 0.01 0.04 0.71 0.51
-4.6: 1.10 0.29 0.02 0.07 0.00 0.04 0.01 0.04 0.50 0.60
-4.4: 0.88 0.23 0.03 0.05 0.00 0.04 0.00 0.03 0.43 0.44
-4.2: 0.80 0.21 0.05 0.04 0.00 0.05 0.00 0.02 0.47 0.32
-4.0: 0.89 0.23 0.06 0.03 0.00 0.09 0.00 0.02 0.50 0.38
-3.8: 1.00 0.27 0.05 0.04 0.00 0.13 0.00 0.02 0.53 0.47
-3.6: 1.06 0.30 0.04 0.04 0.00 0.14 0.00 0.02 0.52 0.54
-3.4: 1.19 0.34 0.04 0.05 0.00 0.15 0.00 0.02 0.61 0.58
-3.2: 1.41 0.42 0.04 0.07 0.00 0.17 0.00 0.02 0.62 0.79
-3.0: 1.42 0.43 0.03 0.08 0.00 0.18 0.00 0.02 0.61 0.82
-2.8: 1.36 0.37 0.04 0.10 0.00 0.25 0.00 0.02 0.65 0.70
-2.6: 1.47 0.35 0.05 0.21 0.00 0.31 0.00 0.02 0.83 0.64
-2.4: 1.46 0.34 0.07 0.25 0.00 0.26 0.00 0.02 0.82 0.64
-2.2: 1.32 0.32 0.11 0.20 0.00 0.21 0.00 0.02 0.71 0.60
-2.0: 1.45 0.36 0.19 0.15 0.00 0.22 0.00 0.04 0.78 0.67
-1.8: 1.50 0.39 0.23 0.13 0.00 0.17 0.00 0.05 0.82 0.68
-1.6: 1.30 0.35 0.15 0.20 0.00 0.11 0.00 0.05 0.64 0.67
-1.4: 1.03 0.21 0.04 0.42 0.00 0.06 0.00 0.02 0.29 0.74
-1.2: 0.87 0.23 0.03 0.24 0.00 0.09 0.00 0.01 0.60 0.27
-1.0: 0.64 0.19 0.02 0.08 0.00 0.11 0.00 0.00 0.62 0.01
-0.8: 0.29 0.07 0.01 0.01 0.00 0.11 0.00 0.00 0.13 0.16
-0.6: 0.23 0.05 0.02 0.00 0.00 0.10 0.00 0.00 0.04 0.19
-0.4: 0.28 0.06 0.14 0.00 0.00 0.01 0.00 0.00 0.27 0.02
-0.2: 0.32 0.07 0.16 0.00 0.00 0.00 0.00 0.00 0.32 0.00
0.0: 0.11 0.03 0.05 0.00 0.00 0.00 0.00 0.00 0.11 0.00
0.2: 0.06 0.01 0.00 0.00 0.00 0.03 0.00 0.00 0.00 0.06
0.4: 0.24 0.05 0.00 0.00 0.00 0.13 0.00 0.00 0.00 0.24
0.6: 0.07 0.01 0.00 0.00 0.00 0.04 0.00 0.00 0.00 0.07
1.6: 0.07 0.01 0.00 0.05 0.00 0.00 0.00 0.00 0.00 0.07
1.8: 0.50 0.05 0.00 0.38 0.00 0.00 0.00 0.00 0.00 0.50
2.0: 0.17 0.02 0.00 0.12 0.00 0.00 0.00 0.00 0.00 0.17
3.0: 0.02 0.00 0.01 0.00 0.00 0.00 0.00 0.00 0.00 0.02
3.2: 0.19 0.00 0.13 0.00 0.00 0.00 0.00 0.00 0.00 0.19
3.4: 0.39 0.01 0.28 0.00 0.00 0.00 0.01 0.00 0.00 0.39
3.6: 0.38 0.01 0.29 0.00 0.00 0.00 0.01 0.00 0.00 0.38
3.8: 0.13 0.00 0.10 0.00 0.00 0.00 0.00 0.00 0.00 0.13
4.0: 0.05 0.00 0.02 0.00 0.00 0.00 0.01 0.00 0.01 0.03
4.2: 0.42 0.04 0.18 0.00 0.00 0.00 0.07 0.00 0.14 0.28
4.4: 0.76 0.08 0.30 0.00 0.00 0.00 0.14 0.00 0.22 0.54
4.6: 0.49 0.07 0.09 0.00 0.00 0.00 0.14 0.00 0.16 0.33
4.8: 0.14 0.02 0.01 0.00 0.00 0.00 0.05 0.00 0.02 0.12
5.0: 0.01 0.00 0.00 0.00 0.00 0.00 0.00 0.00 0.00 0.00
5.2: 0.01 0.00 0.00 0.00 0.00 0.00 0.00 0.00 0.01 0.00
5.4: 0.08 0.01 0.00 0.00 0.01 0.00 0.00 0.00 0.08 0.00
5.6: 0.17 0.02 0.00 0.00 0.03 0.00 0.00 0.00 0.14 0.03
5.8: 0.36 0.04 0.00 0.00 0.06 0.00 0.00 0.00 0.24 0.11
6.0: 0.47 0.05 0.00 0.00 0.07 0.00 0.00 0.00 0.29 0.17
6.2: 0.48 0.05 0.00 0.00 0.05 0.00 0.00 0.00 0.29 0.19
6.4: 0.30 0.03 0.00 0.00 0.01 0.00 0.00 0.00 0.13 0.17
6.6: 0.29 0.02 0.00 0.00 0.00 0.00 0.00 0.00 0.11 0.17
6.8: 0.31 0.02 0.00 0.00 0.00 0.00 0.00 0.00 0.15 0.16
7.0: 0.47 0.03 0.00 0.00 0.00 0.00 0.00 0.00 0.25 0.22
7.2: 0.62 0.04 0.00 0.00 0.00 0.00 0.00 0.00 0.31 0.31
7.4: 0.58 0.04 0.00 0.00 0.00 0.00 0.00 0.00 0.23 0.34
7.6: 0.49 0.03 0.00 0.00 0.00 0.00 0.00 0.00 0.19 0.31
7.8: 0.41 0.03 0.00 0.00 0.00 0.00 0.00 0.00 0.18 0.22
8.0: 0.34 0.02 0.00 0.00 0.00 0.00 0.00 0.00 0.15 0.19
8.2: 0.41 0.03 0.00 0.00 0.00 0.00 0.00 0.00 0.24 0.17
8.4: 0.52 0.03 0.00 0.00 0.00 0.00 0.00 0.00 0.31 0.22
8.6: 0.55 0.03 0.01 0.00 0.00 0.00 0.00 0.01 0.29 0.25

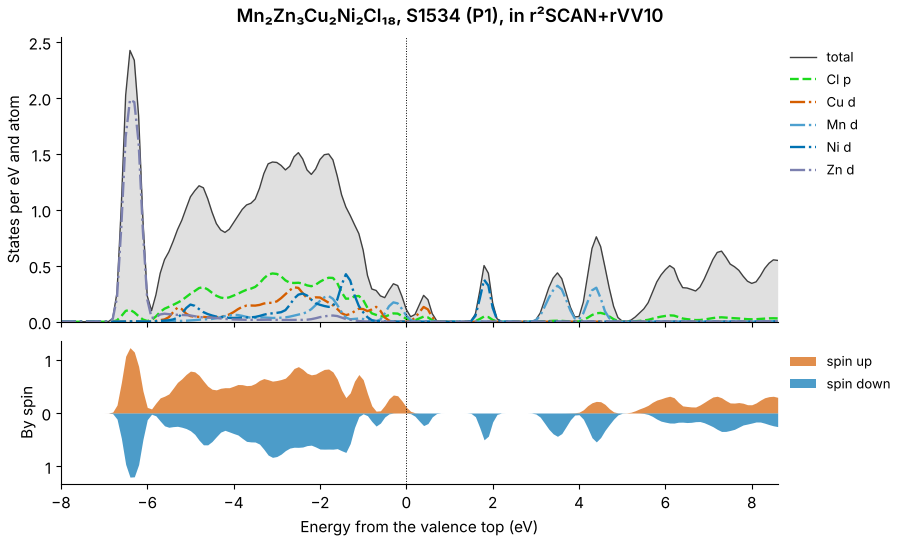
Density of states of S1534, smeared by 0.1 eV. The gap on the k-mesh is 0.28 eV. The valence top has most weight on Mn d, and the conduction bottom on Cu d. No bands along a path were calculated for this cell of 54 atoms.

S2152, an ordered state, has 54 atoms in the cell that was calculated.
Relaxed:
P1; a 10.469, b 10.703, c 12.697, α 74.4, β 65.9, γ 60.8
Mn 0.999 0.001 0.000
Mn 0.336 0.832 0.499
Mn 0.328 0.494 0.508
Mn 0.000 0.167 0.502
Zn 0.657 0.003 0.008
Zn 0.674 0.836 0.492
Zn 0.666 0.500 0.502
Zn 0.001 0.668 0.996
Zn 0.325 0.339 0.008
Zn 0.672 0.169 0.492
Cu 0.998 0.836 0.496
Cu 0.331 0.005 0.005
Cu 0.672 0.661 0.991
Cu 0.000 0.493 0.507
Ni 0.341 0.665 0.995
Ni 0.669 0.333 0.997
Ni 0.998 0.336 0.000
Ni 0.335 0.161 0.503
Cl 0.821 0.789 0.885
Cl 0.189 0.872 0.111
Cl 0.942 0.755 0.378
Cl 0.052 0.918 0.617
Cl 0.515 0.769 0.879
Cl 0.833 0.873 0.120
Cl 0.616 0.732 0.378
Cl 0.738 0.929 0.611
Cl 0.171 0.787 0.880
Cl 0.484 0.896 0.121
Cl 0.260 0.737 0.384
Cl 0.404 0.930 0.617
Cl 0.844 0.431 0.878
Cl 0.170 0.557 0.115
Cl 0.943 0.415 0.387
Cl 0.051 0.578 0.624
Cl 0.495 0.456 0.886
Cl 0.827 0.548 0.108
Cl 0.606 0.409 0.380
Cl 0.736 0.596 0.614
Cl 0.158 0.459 0.884
Cl 0.513 0.543 0.107
Cl 0.263 0.393 0.390
Cl 0.395 0.596 0.624
Cl 0.819 0.125 0.884
Cl 0.149 0.237 0.124
Cl 0.935 0.089 0.372
Cl 0.075 0.237 0.628
Cl 0.486 0.123 0.889
Cl 0.833 0.218 0.116
Cl 0.600 0.076 0.381
Cl 0.718 0.269 0.620
Cl 0.174 0.125 0.890
Cl 0.503 0.219 0.119
Cl 0.282 0.069 0.381
Cl 0.401 0.250 0.618
Mn has 6 Cl at 2.45–2.58 Å; Zn has 6 Cl at 2.37–2.56 Å; Cu has 5 or 6 Cl at 2.28–2.75 Å (uncounted ones from 2.76); Ni has 6 Cl at 2.35–2.45 Å.
By those neighbours, the Mn polyhedra share edges with one another and form isolated groups; the Zn polyhedra share edges with one another and form chains; the Cu polyhedra share corners with one another and form isolated groups; the Ni polyhedra share edges with one another and form isolated groups. All the bonds between cations and anions together form sheets.
Volume 20.90 Å³/atom. Energy +4.2 meV/atom above DFT's lowest, where the learned potential had +3.5 above its own lowest of these.
On the final k-mesh, 3×3×2, the largest force is 0.007 eV/Å.
The gap is 0.24 eV, and the smallest direct one 0.80 eV.
The valence top lies at k = (0.000, 0.000, 0.500) in the calculated cell's axes in the up spin, and is 66% Mn d and 32% Cl p. Its inverse masses along x, y and z are 0.56, 0.05 and 0.08 per electron mass.
The conduction bottom lies at k = (0.333, 0.000, 0.500) in the calculated cell's axes in the down spin, and is 73% Cu d and 24% Cl p. Its inverse masses along x, y and z are 0.12, 0.01 and 0.05 per electron mass.
The net moment's size is 32.00 μB for the 54 atoms, with Cl 0.02 to 0.14, Mn 4.37, Ni 1.61 and Cu 0.55 in the atoms' spheres.
The relaxation and the bands in r²SCAN+rVV10 took 11457 s on 60 CPU cores (Intel(R) Xeon(R) Processor).

S2285, an ordered state of polymorph S1409, has 54 atoms in the cell that was calculated.
Relaxed:
P1; a 10.459, b 10.718, c 12.237, α 73.1, β 73.2, γ 60.8
Mn 0.666 0.335 0.997
Mn 0.332 0.670 0.000
Mn 0.332 0.004 0.499
Mn 0.332 0.668 0.505
Zn 0.333 0.334 0.506
Zn 0.999 0.004 0.990
Zn 0.669 0.666 0.501
Zn 0.332 0.332 0.001
Zn 0.998 0.999 0.492
Zn 0.671 0.661 0.010
Cu 0.672 0.996 0.495
Cu 0.000 0.661 0.004
Cu 0.666 0.005 0.995
Cu 0.664 0.336 0.504
Ni 0.000 0.661 0.498
Ni 0.997 0.333 0.501
Ni 0.336 0.001 0.999
Ni 0.006 0.327 0.003
Cl 0.762 0.408 0.121
Cl 0.413 0.420 0.123
Cl 0.252 0.923 0.879
Cl 0.806 0.116 0.378
Cl 0.870 0.522 0.615
Cl 0.419 0.761 0.119
Cl 0.538 0.874 0.615
Cl 0.922 0.253 0.880
Cl 0.187 0.202 0.618
Cl 0.249 0.241 0.885
Cl 0.482 0.464 0.386
Cl 0.135 0.796 0.380
Cl 0.073 0.755 0.113
Cl 0.771 0.729 0.120
Cl 0.563 0.275 0.875
Cl 0.138 0.465 0.387
Cl 0.179 0.873 0.620
Cl 0.748 0.077 0.113
Cl 0.854 0.203 0.612
Cl 0.230 0.591 0.885
Cl 0.523 0.552 0.628
Cl 0.588 0.594 0.881
Cl 0.817 0.779 0.379
Cl 0.481 0.139 0.384
Cl 0.432 0.075 0.112
Cl 0.089 0.080 0.112
Cl 0.925 0.573 0.891
Cl 0.474 0.807 0.379
Cl 0.527 0.216 0.620
Cl 0.097 0.392 0.122
Cl 0.185 0.532 0.620
Cl 0.584 0.921 0.888
Cl 0.859 0.857 0.610
Cl 0.896 0.938 0.877
Cl 0.127 0.145 0.381
Cl 0.802 0.457 0.389
Mn has 6 Cl at 2.45–2.55 Å; Zn has 6 Cl at 2.36–2.59 Å; Cu has 5 or 6 Cl at 2.28–2.74 Å (uncounted ones from 2.75); Ni has 6 Cl at 2.36–2.44 Å.
By those neighbours, the Mn polyhedra share edges with one another and form isolated groups; no two Zn share an anion; the Cu polyhedra share corners and edges with one another and form isolated groups; the Ni polyhedra share edges with one another and form isolated groups. All the bonds between cations and anions together form sheets.
Volume 20.89 Å³/atom. Energy +4.3 meV/atom above DFT's lowest, where the learned potential had +3.8 above its own lowest of these.
On the final k-mesh, 3×3×2, the largest force is 0.016 eV/Å.
The gap is 0.33 eV, and the smallest direct one 0.89 eV.
The valence top lies at k = (0.000, 0.000, 0.500) in the calculated cell's axes in the up spin, and is 66% Mn d and 32% Cl p. Its inverse masses along x, y and z are 0.61, 0.03 and 0.01 per electron mass.
The conduction bottom lies at k = (0.333, 0.333, 0.000) in the calculated cell's axes in the down spin, and is 74% Cu d and 24% Cl p. Its inverse masses along x, y and z are 0.19, 0.05 and 0.13 per electron mass.
The net moment's size is 32.00 μB for the 54 atoms, with Cl 0.03 to 0.10, Mn 4.37, Ni 1.60 and Cu 0.55 in the atoms' spheres.
The relaxation and the bands in r²SCAN+rVV10 took 258.32 CPU core-hours.

S2313, an ordered state, has 54 atoms in the cell that was calculated.
Relaxed:
P1; a 10.474, b 10.702, c 13.071, α 66.1, β 66.5, γ 60.9
Mn 0.779 0.946 0.994
Mn 0.113 0.611 0.997
Mn 0.388 0.887 0.502
Mn 0.111 0.277 0.989
Zn 0.445 0.281 0.995
Zn 0.729 0.564 0.489
Zn 0.443 0.944 0.004
Zn 0.392 0.554 0.496
Zn 0.724 0.225 0.499
Zn 0.055 0.890 0.497
Cu 0.056 0.563 0.492
Cu 0.060 0.221 0.501
Cu 0.770 0.612 0.001
Cu 0.783 0.276 0.989
Ni 0.388 0.223 0.500
Ni 0.724 0.900 0.493
Ni 0.116 0.940 0.992
Ni 0.447 0.612 0.000
Cl 0.926 0.411 0.871
Cl 0.654 0.829 0.377
Cl 0.803 0.640 0.605
Cl 0.968 0.795 0.114
Cl 0.270 0.081 0.879
Cl 0.985 0.509 0.376
Cl 0.136 0.273 0.614
Cl 0.303 0.460 0.115
Cl 0.599 0.755 0.886
Cl 0.308 0.159 0.385
Cl 0.471 0.966 0.613
Cl 0.634 0.143 0.109
Cl 0.597 0.433 0.884
Cl 0.318 0.811 0.378
Cl 0.474 0.616 0.615
Cl 0.613 0.812 0.123
Cl 0.949 0.075 0.870
Cl 0.654 0.486 0.378
Cl 0.809 0.296 0.610
Cl 0.947 0.464 0.112
Cl 0.274 0.759 0.880
Cl 0.989 0.163 0.384
Cl 0.129 0.935 0.623
Cl 0.292 0.134 0.116
Cl 0.267 0.430 0.873
Cl 0.974 0.848 0.375
Cl 0.126 0.617 0.610
Cl 0.291 0.794 0.112
Cl 0.588 0.104 0.876
Cl 0.311 0.479 0.385
Cl 0.460 0.295 0.613
Cl 0.621 0.481 0.116
Cl 0.918 0.748 0.880
Cl 0.643 0.158 0.382
Cl 0.791 0.967 0.613
Cl 0.958 0.122 0.105
Mn has 6 Cl at 2.44–2.58 Å; Zn has 6 Cl at 2.36–2.56 Å; Cu has 5 or 6 Cl at 2.27–2.72 Å (uncounted ones from 2.74); Ni has 6 Cl at 2.36–2.44 Å.
By those neighbours, the Mn polyhedra share edges with one another and form isolated groups; the Zn polyhedra share edges with one another and form isolated groups and chains; the Cu polyhedra share edges with one another and form isolated groups; the Ni polyhedra share edges with one another and form isolated groups. All the bonds between cations and anions together form sheets.
Volume 20.97 Å³/atom. Energy +4.3 meV/atom above DFT's lowest, where the learned potential had +3.8 above its own lowest of these.
On the final k-mesh, 3×3×2, the largest force is 0.028 eV/Å.
The gap is 0.21 eV, and the smallest direct one 0.86 eV.
The valence top lies at k = (0.000, 0.000, 0.500) in the calculated cell's axes in the up spin, and is 67% Mn d and 32% Cl p. Its inverse masses along x, y and z are 0.54, 0.03 and 0.01 per electron mass.
The conduction bottom lies at k = (0.333, 0.333, 0.500) in the calculated cell's axes in the down spin, and is 73% Cu d and 24% Cl p. Its inverse masses along x, y and z are 0.20, 0.08 and 0.12 per electron mass.
The net moment's size is 32.00 μB for the 54 atoms, with Cl 0.00 to 0.12, Mn 4.37, Ni 1.61 and Cu 0.55 in the atoms' spheres.
The relaxation and the bands in r²SCAN+rVV10 took 11567 s on 60 CPU cores (Intel(R) Xeon(R) Processor).

S2873, an ordered state, has 27 atoms in the cell that was calculated.
Relaxed:
P1; a 6.256, b 7.904, c 12.204, α 75.8, β 79.2, γ 84.4
Mn 0.321 0.361 0.315
Mn 0.203 0.585 0.541
Zn 0.901 0.235 0.210
Zn 0.669 0.677 0.663
Zn 0.756 0.233 0.553
Cu 0.122 0.784 0.782
Cu 0.563 0.898 0.890
Ni 0.010 0.001 0.996
Ni 0.451 0.113 0.105
Cl 0.329 0.837 0.599
Cl 0.916 0.738 0.961
Cl 0.759 0.966 0.696
Cl 0.334 0.855 0.069
Cl 0.205 0.048 0.807
Cl 0.777 0.966 0.178
Cl 0.997 0.491 0.242
Cl 0.526 0.402 0.652
Cl 0.438 0.612 0.361
Cl 0.998 0.536 0.748
Cl 0.871 0.728 0.482
Cl 0.478 0.641 0.857
Cl 0.678 0.146 0.921
Cl 0.222 0.070 0.288
Cl 0.138 0.260 0.021
Cl 0.649 0.163 0.406
Cl 0.575 0.375 0.128
Cl 0.114 0.281 0.528
Mn has 6 Cl at 2.38–2.74 Å; Zn has 4 or 6 Cl at 2.24–2.57 Å; Cu has 5 or 6 Cl at 2.29–2.68 Å; Ni has 6 Cl at 2.36–2.49 Å.
By those neighbours, the Mn polyhedra share edges with one another and form isolated groups; the Zn polyhedra share corners with one another and form chains; the Cu polyhedra share corners and edges with one another and form chains; the Ni polyhedra share edges with one another and form chains. All the bonds between cations and anions together form a three-dimensional network.
Volume 21.26 Å³/atom. Energy +18.4 meV/atom above DFT's lowest, where the learned potential had +17.8 above its own lowest of these.
On the final k-mesh, 4×3×2, the largest force is 0.031 eV/Å.
The gap is 0.03 eV, and the smallest direct one 0.77 eV.
The valence top lies at X in the up spin, and is 65% Mn d and 32% Cl p. Its inverse masses along x, y and z are 0.29, 0.25 and 0.04 per electron mass.
The conduction bottom lies at 0.5 of the way from Γ to T in the down spin, and is 73% Cu d and 23% Cl p. Its inverse masses along x, y and z are 0.03, 0.20 and 0.04 per electron mass.
The net moment's size is 15.94 μB for the 27 atoms, with Cl 0.02 to 0.14, Mn 4.36, Ni 1.60 and Cu 0.54 in the atoms' spheres.
The relaxation and the bands in r²SCAN+rVV10 took 37.57 CPU core-hours.

S2882, an ordered state, has 27 atoms in the cell that was calculated.
Relaxed:
P1; a 6.072, b 6.074, c 25.098, α 86.7, β 87.8, γ 61.8
Mn 0.844 0.204 0.347
Mn 0.867 0.566 0.117
Zn 0.454 0.535 0.578
Zn 0.533 0.233 0.115
Zn 0.776 0.857 0.578
Cu 0.502 0.861 0.347
Cu 0.115 0.196 0.578
Ni 0.199 0.899 0.116
Ni 0.168 0.527 0.347
Cl 0.480 0.544 0.400
Cl 0.210 0.584 0.061
Cl 0.805 0.197 0.526
Cl 0.514 0.562 0.170
Cl 0.101 0.875 0.630
Cl 0.200 0.854 0.294
Cl 0.153 0.214 0.405
Cl 0.878 0.229 0.061
Cl 0.477 0.849 0.521
Cl 0.206 0.206 0.170
Cl 0.752 0.543 0.636
Cl 0.869 0.528 0.289
Cl 0.825 0.843 0.398
Cl 0.523 0.917 0.061
Cl 0.128 0.520 0.526
Cl 0.869 0.897 0.171
Cl 0.423 0.196 0.630
Cl 0.498 0.197 0.296
Mn has 6 Cl at 2.44–2.59 Å; Zn has 6 Cl at 2.38–2.55 Å; Cu has 6 Cl at 2.33–2.68 Å; Ni has 6 Cl at 2.36–2.45 Å.
By those neighbours, no two Mn share an anion; the Zn polyhedra share edges with one another and form isolated groups and sheets; no two Cu share an anion; no two Ni share an anion. All the bonds between cations and anions together form sheets.
Volume 30.16 Å³/atom. Energy +24.7 meV/atom above DFT's lowest, where the learned potential had +20.0 above its own lowest of these.
On the final k-mesh, 5×5×1, the largest force is 0.036 eV/Å.
The gap is 0.21 eV, and the smallest direct one 0.75 eV.
The valence top lies at Γ in the up spin, and is 66% Mn d and 32% Cl p. Its inverse masses along x, y and z are 0.38, 0.20 and 0.00 per electron mass.
The conduction bottom lies at k = (0.400, 0.200, 0.000) in the calculated cell's axes in the down spin, and is 75% Cu d and 23% Cl p. Its inverse masses along x, y and z are 0.28, 0.07 and -0.01 per electron mass.
The net moment's size is 16.00 μB for the 27 atoms, with Cl 0.00 to 0.12, Mn 4.37, Ni 1.61 and Cu 0.56 in the atoms' spheres.
The relaxation and the bands in r²SCAN+rVV10 took 152.78 CPU core-hours.

S2904, an ordered state, has 27 atoms in the cell that was calculated.
Relaxed:
P1; a 5.656, b 10.424, c 10.675, α 118.9, β 91.2, γ 90.7
Mn 0.007 0.663 0.002
Mn 0.019 0.990 0.331
Zn 0.975 0.005 0.003
Zn 0.043 0.330 0.663
Zn 0.000 0.346 0.339
Cu 0.001 0.336 0.009
Cu 0.015 0.995 0.658
Ni 0.510 0.664 0.338
Ni 0.013 0.670 0.664
Cl 0.766 0.773 0.875
Cl 0.229 0.896 0.774
Cl 0.759 0.129 0.906
Cl 0.257 0.203 0.761
Cl 0.784 0.428 0.884
Cl 0.739 0.454 0.238
Cl 0.255 0.562 0.777
Cl 0.262 0.542 0.105
Cl 0.745 0.769 0.215
Cl 0.245 0.895 0.104
Cl 0.761 0.114 0.226
Cl 0.785 0.102 0.557
Cl 0.226 0.234 0.116
Cl 0.258 0.228 0.442
Cl 0.785 0.447 0.562
Cl 0.262 0.563 0.456
Cl 0.763 0.785 0.564
Cl 0.284 0.876 0.432
Mn has 6 Cl at 2.46–2.56 Å; Zn has 6 Cl at 2.35–2.61 Å; Cu has 5 Cl at 2.28–2.65 Å; Ni has 6 Cl at 2.34–2.55 Å.
By those neighbours, the Mn polyhedra share edges with one another and form isolated groups; the Zn polyhedra share edges with one another and form isolated groups; no two Cu share an anion; the Ni polyhedra share corners with one another and form chains. All the bonds between cations and anions together form a three-dimensional network.
Volume 20.40 Å³/atom. Energy +28.4 meV/atom above DFT's lowest, where the learned potential had +24.3 above its own lowest of these.
On the final k-mesh, 4×3×3, the largest force is 0.012 eV/Å.
The gap is 0.29 eV, and the smallest direct one 0.93 eV.
The valence top lies at Γ in the up spin, and is 60% Mn d, 33% Cl p and 5% Ni d. Its inverse masses along x, y and z are 0.17, 1.02 and 0.00 per electron mass.
The conduction bottom lies at V_2 in the down spin, and is 69% Cu d, 22% Cl p and 7% Ni d. Its inverse masses along x, y and z are 0.13, 0.19 and 0.14 per electron mass.
The net moment's size is 16.00 μB for the 27 atoms, with Cl 0.02 to 0.12, Mn 4.38, Ni 1.61 to 1.65 and Cu 0.56 in the atoms' spheres.
The relaxation and the bands in r²SCAN+rVV10 took 84.95 CPU core-hours.

S2923-a, an ordered state of polymorph S2923, has 54 atoms in the cell that was calculated.
Relaxed:
P1; a 6.139, b 11.636, c 16.622, α 89.3, β 80.8, γ 79.7
Mn 0.107 0.750 0.219
Mn 0.706 0.749 0.108
Mn 0.499 0.746 0.552
Mn 0.467 0.239 0.452
Zn 0.198 0.938 0.994
Zn 0.725 0.436 0.999
Zn 0.868 0.936 0.658
Zn 0.352 0.429 0.669
Zn 0.096 0.066 0.338
Zn 0.623 0.564 0.333
Cu 0.812 0.760 0.882
Cu 0.868 0.253 0.780
Cu 0.612 0.246 0.223
Cu 0.217 0.256 0.108
Ni 0.325 0.261 0.885
Ni 0.363 0.757 0.778
Ni 0.963 0.246 0.557
Ni 0.003 0.743 0.445
Cl 0.153 0.143 0.997
Cl 0.857 0.888 0.989
Cl 0.390 0.383 0.991
Cl 0.614 0.636 0.000
Cl 0.165 0.658 0.878
Cl 0.455 0.887 0.879
Cl 0.978 0.394 0.885
Cl 0.685 0.149 0.876
Cl 0.215 0.151 0.788
Cl 0.018 0.891 0.773
Cl 0.716 0.649 0.787
Cl 0.510 0.382 0.784
Cl 0.776 0.135 0.659
Cl 0.300 0.632 0.669
Cl 0.012 0.373 0.671
Cl 0.526 0.878 0.669
Cl 0.858 0.627 0.548
Cl 0.108 0.868 0.543
Cl 0.598 0.373 0.553
Cl 0.305 0.127 0.560
Cl 0.113 0.363 0.456
Cl 0.660 0.861 0.444
Cl 0.371 0.619 0.447
Cl 0.860 0.123 0.456
Cl 0.439 0.109 0.337
Cl 0.964 0.614 0.335
Cl 0.184 0.861 0.337
Cl 0.675 0.361 0.332
Cl 0.962 0.126 0.222
Cl 0.282 0.361 0.213
Cl 0.750 0.871 0.217
Cl 0.496 0.621 0.215
Cl 0.316 0.883 0.113
Cl 0.863 0.372 0.114
Cl 0.065 0.630 0.108
Cl 0.546 0.139 0.118
Mn has 6 Cl at 2.37–2.71 Å; Zn has 4 Cl at 2.25–2.35 Å; Cu has 5 or 6 Cl at 2.25–2.68 Å (uncounted ones from 2.77); Ni has 6 Cl at 2.30–2.51 Å.
By those neighbours, the Mn polyhedra share edges with one another and form isolated groups and chains; no two Zn share an anion; the Cu polyhedra share edges with one another and form isolated groups; no two Ni share an anion. All the bonds between cations and anions together form a three-dimensional network.
Volume 21.35 Å³/atom. Energy +37.1 meV/atom above DFT's lowest, where the learned potential had +34.3 above its own lowest of these.
On the final k-mesh, 4×2×2, the largest force is 0.023 eV/Å.
The gap is 0.04 eV, and the smallest direct one 0.84 eV.
The valence top lies at k = (0.500, 0.000, 0.000) in the calculated cell's axes in the up spin, and is 66% Mn d and 31% Cl p. Its inverse masses along x, y and z are 0.17, 0.06 and 0.01 per electron mass.
The conduction bottom lies at k = (0.500, 0.000, 0.500) in the calculated cell's axes in the down spin, and is 72% Cu d and 23% Cl p. Its inverse masses along x, y and z are 0.13, 0.04 and 0.02 per electron mass.
The net moment's size is 31.90 μB for the 54 atoms, with Cl 0.02 to 0.15, Mn 4.34 to 4.36, Ni 1.61 and Cu 0.53 to 0.54 in the atoms' spheres.
The relaxation and the bands in r²SCAN+rVV10 took 214.45 CPU core-hours.

S2923-b, an ordered state of polymorph S2923, has 54 atoms in the cell that was calculated.
Relaxed:
P1; a 6.085, b 11.748, c 16.491, α 88.3, β 79.6, γ 79.5
Mn 0.876 0.242 0.784
Mn 0.687 0.773 0.113
Mn 0.471 0.740 0.551
Mn 0.971 0.236 0.549
Zn 0.798 0.739 0.887
Zn 0.363 0.739 0.785
Zn 0.857 0.925 0.668
Zn 0.354 0.425 0.668
Zn 0.193 0.266 0.109
Zn 0.513 0.236 0.438
Cu 0.247 0.760 0.001
Cu 0.072 0.256 0.326
Cu 0.581 0.747 0.327
Cu 0.021 0.738 0.439
Ni 0.297 0.252 0.894
Ni 0.746 0.258 0.002
Ni 0.630 0.261 0.217
Ni 0.130 0.759 0.220
Cl 0.114 0.144 0.004
Cl 0.896 0.871 0.994
Cl 0.380 0.373 0.996
Cl 0.598 0.643 0.005
Cl 0.163 0.629 0.885
Cl 0.426 0.867 0.896
Cl 0.931 0.371 0.897
Cl 0.663 0.139 0.899
Cl 0.240 0.133 0.792
Cl 0.992 0.876 0.786
Cl 0.720 0.634 0.781
Cl 0.482 0.374 0.787
Cl 0.784 0.127 0.670
Cl 0.284 0.627 0.669
Cl 0.011 0.376 0.665
Cl 0.514 0.874 0.669
Cl 0.850 0.631 0.540
Cl 0.103 0.880 0.551
Cl 0.594 0.376 0.547
Cl 0.344 0.130 0.545
Cl 0.144 0.363 0.430
Cl 0.666 0.854 0.431
Cl 0.365 0.624 0.445
Cl 0.876 0.124 0.441
Cl 0.437 0.141 0.319
Cl 0.937 0.634 0.312
Cl 0.208 0.855 0.338
Cl 0.705 0.365 0.330
Cl 0.000 0.148 0.223
Cl 0.277 0.381 0.212
Cl 0.781 0.885 0.220
Cl 0.496 0.642 0.224
Cl 0.307 0.886 0.124
Cl 0.812 0.375 0.111
Cl 0.079 0.649 0.106
Cl 0.572 0.145 0.109
Mn has 6 Cl at 2.37–2.63 Å; Zn has 4 or 6 Cl at 2.24–2.64 Å; Cu has 6 Cl at 2.28–2.69 Å; Ni has 6 Cl at 2.34–2.49 Å.
By those neighbours, the Mn polyhedra share edges with one another and form isolated groups; the Zn polyhedra share corners and edges with one another and form isolated groups and chains; the Cu polyhedra share edges with one another and form isolated groups and chains; the Ni polyhedra share edges with one another and form isolated groups and chains. All the bonds between cations and anions together form a three-dimensional network.
Volume 21.11 Å³/atom. Energy +15.4 meV/atom above DFT's lowest, where the learned potential had +13.7 above its own lowest of these.
On the final k-mesh, 4×2×2, the largest force is 0.040 eV/Å.
The gap is 0.30 eV, and the smallest direct one 0.77 eV.
The valence top lies at k = (0.000, 0.000, 0.500) in the calculated cell's axes in the up spin, and is 66% Mn d and 31% Cl p. Its inverse masses along x, y and z are 0.15, 0.08 and 0.03 per electron mass.
The conduction bottom lies at k = (0.500, 0.000, 0.000) in the calculated cell's axes in the down spin, and is 73% Cu d and 25% Cl p. Its inverse masses along x, y and z are 0.00, 0.01 and 0.02 per electron mass.
The net moment's size is 32.00 μB for the 54 atoms, with Cl 0.00 to 0.14, Mn 4.37, Ni 1.60 and Cu 0.55 in the atoms' spheres.
The relaxation and the bands in r²SCAN+rVV10 took 139.67 CPU core-hours.

S469, an ordered state of polymorph F2, has 54 atoms in the cell that was calculated.
Its relaxation, from the learned potential's structure, with the volume in Å³/atom, the pressure in GPa, the largest force in eV/Å and the energy in meV/atom above the last step's:
21.039 -0.04 0.059 +0.15
21.400 -0.35 0.053 +0.69
20.916 +0.11 0.033 0.00
Relaxed:
P1; a 6.228, b 12.157, c 15.694, α 75.9, β 84.2, γ 79.0
Mn 0.499 0.994 0.496
Mn 0.943 0.109 0.553
Mn 0.833 0.336 0.666
Mn 0.279 0.450 0.723
Zn 0.056 0.897 0.948
Zn 0.723 0.566 0.781
Zn 0.168 0.676 0.837
Zn 0.612 0.767 0.383
Zn 0.056 0.878 0.439
Zn 0.500 0.011 0.003
Cu 0.943 0.119 0.058
Cu 0.388 0.226 0.112
Cu 0.833 0.332 0.166
Cu 0.278 0.439 0.219
Ni 0.612 0.788 0.893
Ni 0.388 0.222 0.609
Ni 0.723 0.546 0.273
Ni 0.167 0.657 0.328
Cl 0.929 0.866 0.817
Cl 0.735 0.798 0.517
Cl 0.389 0.974 0.871
Cl 0.493 0.757 0.761
Cl 0.295 0.711 0.970
Cl 0.171 0.910 0.575
Cl 0.303 0.204 0.978
Cl 0.079 0.143 0.689
Cl 0.697 0.302 0.530
Cl 0.839 0.090 0.928
Cl 0.610 0.034 0.634
Cl 0.505 0.252 0.743
Cl 0.606 0.534 0.645
Cl 0.401 0.487 0.860
Cl 0.044 0.646 0.702
Cl 0.166 0.411 0.585
Cl 0.947 0.374 0.805
Cl 0.841 0.602 0.915
Cl 0.940 0.842 0.305
Cl 0.726 0.820 0.025
Cl 0.377 0.956 0.359
Cl 0.489 0.731 0.251
Cl 0.285 0.687 0.459
Cl 0.157 0.936 0.082
Cl 0.271 0.193 0.476
Cl 0.020 0.146 0.190
Cl 0.757 0.305 0.033
Cl 0.830 0.070 0.414
Cl 0.582 0.040 0.140
Cl 0.464 0.253 0.245
Cl 0.640 0.517 0.138
Cl 0.394 0.472 0.345
Cl 0.053 0.619 0.199
Cl 0.201 0.412 0.087
Cl 0.918 0.357 0.298
Cl 0.847 0.578 0.402
Mn has 6 Cl at 2.51–2.53 Å; Zn has 6 Cl at 2.38–2.57 Å; Cu has 6 Cl at 2.29–2.73 Å; Ni has 6 Cl at 2.34–2.46 Å.
By those neighbours, the Mn polyhedra share edges with one another and form chains; the Zn polyhedra share edges with one another and form chains; the Cu polyhedra share edges with one another and form chains; the Ni polyhedra share edges with one another and form isolated groups and chains. All the bonds between cations and anions together form sheets.

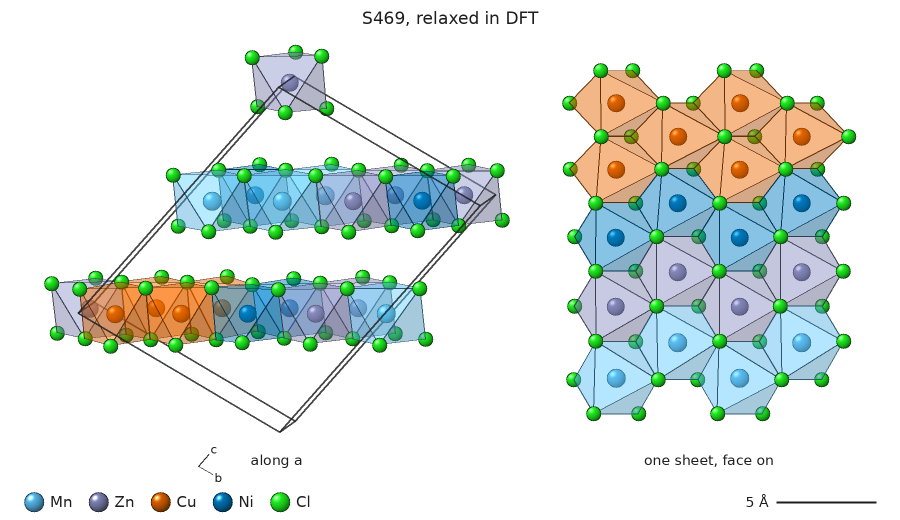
S469, relaxed in DFT, seen along a (left) and as one sheet, face on (right), with its conventional cell outlined. Polyhedra are drawn round Mn, Zn, Cu and Ni.

Volume 20.92 Å³/atom. Energy +0.5 meV/atom above DFT's lowest, where the learned potential had +0.8 above its own lowest of these.
On the final k-mesh, 4×2×2, the largest force is 0.027 eV/Å.
The gap is 0.67 eV, and the smallest direct one 0.85 eV.
The valence top lies at k = (0.500, 0.000, 0.000) in the calculated cell's axes in the up spin, and is 66% Mn d and 32% Cl p. Its inverse masses along x, y and z are 0.05, 0.18 and 0.07 per electron mass.
The conduction bottom lies at k = (0.000, 0.000, 0.500) in the calculated cell's axes in the down spin, and is 74% Cu d and 25% Cl p. Its inverse masses along x, y and z are 0.06, 0.07 and 0.02 per electron mass.
The net moment's size is 32.00 μB for the 54 atoms, with Cl 0.02 to 0.13, Mn 4.38, Ni 1.60 to 1.62 and Cu 0.54 in the atoms' spheres.
The relaxation and the bands in r²SCAN+rVV10 took 132.4 CPU core-hours.
The bands nearest the valence top, in eV from it, for the up spin:
Γ: -0.30 -0.22 -0.17 -0.13 -0.12 -0.10 -0.03 -0.01 4.11 4.28 4.65 4.73 4.81 4.93 5.54 5.85
X: -0.28 -0.23 -0.18 -0.13 -0.12 -0.08 -0.04 0.00 4.14 4.22 4.52 4.59 4.81 4.84 5.69 5.72
Y: -0.30 -0.22 -0.17 -0.15 -0.13 -0.10 -0.03 -0.01 4.31 4.38 4.48 4.51 4.83 4.97 5.56 5.80
Z: -0.29 -0.24 -0.19 -0.14 -0.11 -0.11 -0.02 -0.01 4.39 4.48 4.63 4.68 4.78 4.83 5.45 5.86
R: -0.26 -0.20 -0.19 -0.17 -0.10 -0.06 -0.05 -0.04 4.28 4.43 4.49 4.53 4.70 4.79 5.61 5.71
T: -0.29 -0.25 -0.20 -0.13 -0.12 -0.11 -0.02 0.00 4.46 4.52 4.57 4.65 4.77 4.82 5.48 5.86
U: -0.27 -0.21 -0.20 -0.17 -0.09 -0.05 -0.04 -0.04 4.24 4.38 4.54 4.60 4.68 4.78 5.60 5.65
V: -0.27 -0.23 -0.18 -0.14 -0.12 -0.10 -0.04 0.00 4.20 4.33 4.43 4.45 4.85 4.85 5.70 5.73
0.2 of the way from Γ to X: -0.29 -0.22 -0.17 -0.15 -0.13 -0.09 -0.03 -0.01 4.19 4.31 4.64 4.72 4.76 4.91 5.53 5.82
0.4 of the way from Γ to X: -0.26 -0.22 -0.21 -0.17 -0.13 -0.07 -0.03 -0.01 4.34 4.39 4.59 4.63 4.73 4.88 5.53 5.74
0.6 of the way from Γ to X: -0.26 -0.22 -0.21 -0.16 -0.13 -0.06 -0.04 -0.01 4.33 4.36 4.56 4.60 4.74 4.85 5.61 5.70
0.8 of the way from Γ to X: -0.28 -0.23 -0.18 -0.14 -0.13 -0.07 -0.04 0.00 4.20 4.26 4.54 4.59 4.81 4.82 5.69 5.70
0.2 of the way from Y to Γ: -0.30 -0.22 -0.17 -0.14 -0.13 -0.10 -0.03 -0.01 4.28 4.37 4.52 4.53 4.83 4.96 5.55 5.81
0.4 of the way from Y to Γ: -0.30 -0.22 -0.17 -0.14 -0.13 -0.10 -0.03 -0.01 4.21 4.33 4.57 4.59 4.83 4.96 5.55 5.84
0.6 of the way from Y to Γ: -0.30 -0.22 -0.17 -0.14 -0.12 -0.10 -0.03 -0.01 4.16 4.31 4.61 4.66 4.82 4.94 5.55 5.85
0.8 of the way from Y to Γ: -0.30 -0.22 -0.17 -0.13 -0.12 -0.10 -0.03 -0.01 4.12 4.29 4.64 4.71 4.81 4.93 5.54 5.85
0.2 of the way from Γ to Z: -0.30 -0.22 -0.18 -0.13 -0.12 -0.10 -0.03 -0.01 4.13 4.29 4.65 4.73 4.80 4.92 5.54 5.85
0.4 of the way from Γ to Z: -0.30 -0.23 -0.18 -0.13 -0.12 -0.10 -0.02 -0.01 4.20 4.33 4.65 4.73 4.80 4.90 5.52 5.86
0.6 of the way from Γ to Z: -0.30 -0.23 -0.18 -0.14 -0.12 -0.10 -0.02 -0.01 4.28 4.37 4.65 4.72 4.79 4.87 5.49 5.86
0.8 of the way from Γ to Z: -0.29 -0.24 -0.19 -0.14 -0.12 -0.11 -0.02 -0.01 4.36 4.43 4.64 4.70 4.78 4.84 5.46 5.86
0.2 of the way from R to Γ: -0.27 -0.21 -0.19 -0.18 -0.08 -0.07 -0.05 -0.04 4.32 4.43 4.51 4.55 4.72 4.78 5.65 5.74
0.4 of the way from R to Γ: -0.26 -0.22 -0.21 -0.18 -0.09 -0.06 -0.05 -0.03 4.41 4.45 4.53 4.59 4.73 4.80 5.66 5.73
0.6 of the way from R to Γ: -0.26 -0.22 -0.21 -0.17 -0.12 -0.07 -0.04 -0.02 4.37 4.42 4.61 4.62 4.72 4.86 5.54 5.78
0.8 of the way from R to Γ: -0.29 -0.22 -0.18 -0.15 -0.13 -0.09 -0.03 -0.01 4.20 4.32 4.64 4.72 4.76 4.90 5.53 5.83
0.2 of the way from Γ to T: -0.30 -0.22 -0.18 -0.13 -0.12 -0.10 -0.03 -0.01 4.14 4.30 4.64 4.71 4.81 4.92 5.54 5.85
0.4 of the way from Γ to T: -0.30 -0.22 -0.18 -0.14 -0.12 -0.10 -0.02 -0.01 4.22 4.34 4.61 4.69 4.81 4.91 5.53 5.86
0.6 of the way from Γ to T: -0.29 -0.24 -0.19 -0.14 -0.12 -0.10 -0.01 -0.01 4.33 4.41 4.59 4.66 4.81 4.87 5.51 5.86
0.8 of the way from Γ to T: -0.29 -0.25 -0.19 -0.13 -0.12 -0.11 -0.02 0.00 4.43 4.48 4.57 4.65 4.79 4.83 5.49 5.86
0.2 of the way from U to Γ: -0.27 -0.22 -0.19 -0.17 -0.08 -0.06 -0.04 -0.04 4.28 4.39 4.55 4.62 4.70 4.78 5.62 5.70
0.4 of the way from U to Γ: -0.26 -0.23 -0.20 -0.18 -0.09 -0.06 -0.05 -0.03 4.37 4.43 4.56 4.63 4.72 4.79 5.65 5.71
0.6 of the way from U to Γ: -0.25 -0.22 -0.22 -0.17 -0.11 -0.07 -0.04 -0.02 4.36 4.40 4.60 4.64 4.73 4.86 5.55 5.76
0.8 of the way from U to Γ: -0.29 -0.22 -0.18 -0.15 -0.12 -0.09 -0.03 -0.01 4.20 4.31 4.65 4.72 4.76 4.91 5.53 5.83
0.2 of the way from Γ to V: -0.29 -0.22 -0.17 -0.15 -0.13 -0.09 -0.03 -0.01 4.20 4.32 4.64 4.71 4.76 4.91 5.53 5.83
0.4 of the way from Γ to V: -0.26 -0.22 -0.21 -0.17 -0.13 -0.07 -0.02 -0.01 4.36 4.42 4.59 4.61 4.71 4.88 5.53 5.75
0.6 of the way from Γ to V: -0.26 -0.22 -0.21 -0.16 -0.13 -0.06 -0.04 -0.01 4.38 4.40 4.52 4.55 4.74 4.86 5.61 5.71
0.8 of the way from Γ to V: -0.27 -0.23 -0.18 -0.14 -0.13 -0.08 -0.05 0.00 4.25 4.34 4.47 4.49 4.82 4.85 5.69 5.71
The bands nearest the valence top, in eV from it, for the down spin:
Γ: -1.13 -1.04 -1.02 -0.90 -0.48 -0.42 -0.31 -0.18 0.67 0.70 0.83 0.90 1.94 1.95 1.97 2.00
X: -1.09 -1.08 -1.06 -1.02 -0.46 -0.45 -0.27 -0.23 0.69 0.69 0.84 0.90 1.94 1.95 1.97 1.99
Y: -1.13 -1.04 -1.02 -0.90 -0.48 -0.42 -0.31 -0.18 0.67 0.70 0.83 0.90 1.93 1.96 1.97 1.99
Z: -1.12 -1.05 -1.03 -0.91 -0.47 -0.42 -0.31 -0.18 0.69 0.69 0.82 0.90 1.93 1.97 1.97 1.99
R: -1.10 -1.07 -1.05 -1.01 -0.47 -0.45 -0.27 -0.24 0.68 0.70 0.84 0.89 1.94 1.95 1.97 1.99
T: -1.13 -1.05 -1.02 -0.91 -0.47 -0.42 -0.31 -0.18 0.69 0.69 0.82 0.90 1.94 1.95 1.97 2.00
U: -1.09 -1.08 -1.06 -1.01 -0.47 -0.45 -0.27 -0.24 0.68 0.70 0.84 0.89 1.93 1.96 1.97 1.98
V: -1.10 -1.07 -1.06 -1.02 -0.46 -0.45 -0.27 -0.23 0.69 0.69 0.84 0.90 1.93 1.96 1.97 1.99
0.2 of the way from Γ to X: -1.12 -1.04 -1.03 -0.92 -0.46 -0.40 -0.31 -0.22 0.68 0.70 0.83 0.90 1.93 1.96 1.97 2.00
0.4 of the way from Γ to X: -1.12 -1.07 -1.05 -0.94 -0.41 -0.37 -0.33 -0.30 0.68 0.70 0.84 0.90 1.93 1.96 1.97 1.99
0.6 of the way from Γ to X: -1.13 -1.10 -1.06 -0.96 -0.43 -0.38 -0.33 -0.28 0.69 0.70 0.84 0.90 1.93 1.96 1.97 1.99
0.8 of the way from Γ to X: -1.11 -1.09 -1.07 -0.99 -0.47 -0.42 -0.29 -0.25 0.69 0.69 0.84 0.90 1.93 1.96 1.97 1.99
0.2 of the way from Y to Γ: -1.13 -1.04 -1.02 -0.90 -0.48 -0.42 -0.31 -0.18 0.67 0.70 0.83 0.90 1.93 1.96 1.97 1.99
0.4 of the way from Y to Γ: -1.13 -1.04 -1.02 -0.90 -0.48 -0.42 -0.31 -0.18 0.67 0.70 0.83 0.90 1.93 1.96 1.97 2.00
0.6 of the way from Y to Γ: -1.13 -1.04 -1.02 -0.90 -0.48 -0.42 -0.31 -0.18 0.67 0.70 0.83 0.90 1.93 1.96 1.97 2.00
0.8 of the way from Y to Γ: -1.13 -1.04 -1.02 -0.90 -0.48 -0.42 -0.31 -0.18 0.67 0.70 0.83 0.90 1.93 1.95 1.97 2.00
0.2 of the way from Γ to Z: -1.12 -1.04 -1.02 -0.90 -0.48 -0.42 -0.31 -0.18 0.67 0.70 0.83 0.90 1.93 1.95 1.97 2.00
0.4 of the way from Γ to Z: -1.12 -1.04 -1.03 -0.90 -0.48 -0.42 -0.31 -0.18 0.68 0.70 0.83 0.90 1.93 1.96 1.97 2.00
0.6 of the way from Γ to Z: -1.12 -1.04 -1.03 -0.91 -0.47 -0.42 -0.31 -0.18 0.68 0.70 0.83 0.90 1.93 1.96 1.97 1.99
0.8 of the way from Γ to Z: -1.12 -1.05 -1.03 -0.91 -0.47 -0.42 -0.31 -0.18 0.68 0.69 0.82 0.90 1.93 1.96 1.97 1.99
0.2 of the way from R to Γ: -1.11 -1.08 -1.05 -0.99 -0.47 -0.42 -0.29 -0.25 0.68 0.70 0.84 0.89 1.93 1.95 1.97 1.99
0.4 of the way from R to Γ: -1.13 -1.09 -1.05 -0.95 -0.43 -0.38 -0.33 -0.28 0.68 0.70 0.84 0.90 1.93 1.96 1.97 1.99
0.6 of the way from R to Γ: -1.11 -1.08 -1.05 -0.93 -0.41 -0.37 -0.33 -0.30 0.68 0.70 0.84 0.90 1.93 1.96 1.97 1.99
0.8 of the way from R to Γ: -1.12 -1.04 -1.03 -0.92 -0.46 -0.40 -0.31 -0.22 0.68 0.70 0.83 0.90 1.93 1.96 1.97 2.00
0.2 of the way from Γ to T: -1.12 -1.04 -1.02 -0.90 -0.48 -0.42 -0.31 -0.18 0.67 0.70 0.83 0.90 1.94 1.95 1.97 2.00
0.4 of the way from Γ to T: -1.12 -1.04 -1.03 -0.90 -0.48 -0.42 -0.31 -0.18 0.68 0.70 0.83 0.90 1.94 1.95 1.97 2.00
0.6 of the way from Γ to T: -1.12 -1.05 -1.02 -0.90 -0.47 -0.42 -0.31 -0.18 0.68 0.70 0.83 0.90 1.94 1.95 1.97 2.00
0.8 of the way from Γ to T: -1.13 -1.05 -1.02 -0.91 -0.47 -0.42 -0.31 -0.18 0.68 0.69 0.82 0.90 1.94 1.95 1.97 2.00
0.2 of the way from U to Γ: -1.10 -1.09 -1.06 -0.99 -0.47 -0.42 -0.29 -0.25 0.68 0.70 0.84 0.89 1.94 1.95 1.97 1.99
0.4 of the way from U to Γ: -1.12 -1.10 -1.05 -0.95 -0.43 -0.38 -0.33 -0.28 0.68 0.70 0.84 0.90 1.94 1.95 1.96 1.99
0.6 of the way from U to Γ: -1.12 -1.08 -1.05 -0.93 -0.41 -0.37 -0.33 -0.30 0.68 0.70 0.84 0.90 1.93 1.96 1.97 1.99
0.8 of the way from U to Γ: -1.12 -1.04 -1.03 -0.92 -0.46 -0.40 -0.31 -0.22 0.68 0.70 0.83 0.90 1.93 1.96 1.97 2.00
0.2 of the way from Γ to V: -1.12 -1.04 -1.03 -0.92 -0.46 -0.40 -0.31 -0.22 0.68 0.70 0.83 0.90 1.93 1.95 1.97 2.00
0.4 of the way from Γ to V: -1.11 -1.07 -1.05 -0.94 -0.41 -0.37 -0.33 -0.30 0.68 0.70 0.84 0.90 1.93 1.95 1.97 2.00
0.6 of the way from Γ to V: -1.13 -1.09 -1.06 -0.95 -0.43 -0.38 -0.33 -0.28 0.69 0.70 0.84 0.90 1.93 1.96 1.97 1.99
0.8 of the way from Γ to V: -1.11 -1.08 -1.06 -0.99 -0.47 -0.42 -0.29 -0.25 0.69 0.70 0.84 0.90 1.93 1.96 1.97 1.99
The density of states per eV and atom, smeared by 0.1 eV, against the energy in eV from the valence top. An orbital's share counts only what lies in the atoms' spheres. Energies with no states are left out. Columns: total, Cl p, Mn d, Ni d, Cu s, Cu d, Zn s, Zn p, Zn d, up, down.
-6.6: 0.08 0.00 0.00 0.00 0.00 0.00 0.00 0.00 0.06 0.04 0.03
-6.4: 1.37 0.07 0.00 0.00 0.00 0.00 0.01 0.00 1.12 0.73 0.64
-6.2: 2.16 0.09 0.00 0.00 0.00 0.00 0.01 0.00 1.78 1.07 1.08
-6.0: 1.71 0.04 0.00 0.00 0.00 0.00 0.01 0.00 1.51 0.82 0.88
-5.8: 0.26 0.01 0.00 0.00 0.00 0.00 0.00 0.00 0.23 0.13 0.14
-5.6: 0.20 0.04 0.00 0.00 0.01 0.01 0.01 0.00 0.04 0.16 0.04
-5.4: 0.57 0.12 0.00 0.01 0.01 0.02 0.04 0.00 0.08 0.34 0.23
-5.2: 0.73 0.16 0.00 0.02 0.01 0.08 0.04 0.00 0.06 0.46 0.27
-5.0: 0.91 0.20 0.01 0.07 0.02 0.10 0.02 0.00 0.05 0.60 0.32
-4.8: 1.09 0.24 0.01 0.16 0.01 0.06 0.02 0.01 0.04 0.81 0.28
-4.6: 1.17 0.29 0.02 0.10 0.01 0.03 0.01 0.01 0.04 0.69 0.48
-4.4: 1.05 0.28 0.02 0.06 0.00 0.04 0.00 0.01 0.04 0.49 0.56
-4.2: 0.95 0.25 0.03 0.05 0.00 0.04 0.00 0.01 0.03 0.44 0.51
-4.0: 0.76 0.20 0.05 0.04 0.00 0.04 0.00 0.01 0.02 0.44 0.32
-3.8: 0.94 0.25 0.08 0.04 0.00 0.08 0.00 0.01 0.02 0.57 0.37
-3.6: 1.04 0.28 0.06 0.04 0.00 0.13 0.00 0.01 0.02 0.57 0.47
-3.4: 1.05 0.30 0.04 0.04 0.00 0.13 0.00 0.01 0.02 0.53 0.53
-3.2: 1.15 0.34 0.03 0.05 0.00 0.13 0.00 0.01 0.02 0.56 0.58
-3.0: 1.32 0.40 0.03 0.07 0.00 0.14 0.00 0.01 0.02 0.58 0.74
-2.8: 1.42 0.44 0.04 0.09 0.00 0.15 0.00 0.01 0.02 0.60 0.82
-2.6: 1.31 0.38 0.04 0.09 0.00 0.20 0.00 0.01 0.01 0.57 0.74
-2.4: 1.49 0.36 0.04 0.19 0.00 0.32 0.00 0.01 0.01 0.81 0.67
-2.2: 1.56 0.35 0.09 0.27 0.00 0.29 0.00 0.01 0.02 0.92 0.65
-2.0: 1.39 0.31 0.16 0.20 0.00 0.23 0.00 0.01 0.02 0.85 0.54
-1.8: 1.46 0.37 0.17 0.14 0.00 0.22 0.00 0.01 0.05 0.76 0.69
-1.6: 1.59 0.41 0.24 0.12 0.00 0.21 0.00 0.00 0.06 0.88 0.71
-1.4: 1.20 0.30 0.13 0.23 0.00 0.12 0.00 0.00 0.04 0.57 0.63
-1.2: 1.00 0.20 0.02 0.42 0.00 0.07 0.00 0.00 0.02 0.25 0.75
-1.0: 0.80 0.20 0.02 0.24 0.00 0.09 0.00 0.00 0.01 0.51 0.29
-0.8: 0.50 0.15 0.01 0.06 0.00 0.11 0.00 0.00 0.00 0.46 0.03
-0.6: 0.35 0.11 0.00 0.03 0.00 0.10 0.00 0.00 0.00 0.31 0.04
-0.4: 0.35 0.08 0.03 0.01 0.00 0.13 0.00 0.00 0.00 0.14 0.22
-0.2: 0.50 0.11 0.20 0.01 0.00 0.06 0.00 0.00 0.00 0.39 0.11
0.0: 0.28 0.06 0.14 0.00 0.00 0.00 0.00 0.00 0.00 0.27 0.01
0.2: 0.01 0.00 0.01 0.00 0.00 0.00 0.00 0.00 0.00 0.01 0.00
0.6: 0.10 0.02 0.00 0.00 0.00 0.06 0.00 0.00 0.00 0.00 0.10
0.8: 0.20 0.04 0.00 0.00 0.00 0.11 0.00 0.00 0.00 0.00 0.20
1.0: 0.07 0.01 0.00 0.00 0.00 0.04 0.00 0.00 0.00 0.00 0.07
1.8: 0.09 0.01 0.00 0.07 0.00 0.00 0.00 0.00 0.00 0.00 0.09
2.0: 0.45 0.04 0.00 0.34 0.00 0.00 0.00 0.00 0.00 0.00 0.45
2.2: 0.17 0.02 0.00 0.12 0.00 0.00 0.00 0.00 0.00 0.00 0.17
2.4: 0.03 0.00 0.00 0.02 0.00 0.00 0.00 0.00 0.00 0.00 0.03
3.0: 0.02 0.00 0.01 0.00 0.00 0.00 0.00 0.00 0.00 0.00 0.02
3.2: 0.15 0.00 0.10 0.00 0.00 0.00 0.00 0.00 0.00 0.00 0.15
3.4: 0.25 0.01 0.18 0.00 0.00 0.00 0.00 0.00 0.00 0.00 0.25
3.6: 0.22 0.00 0.16 0.00 0.00 0.00 0.00 0.00 0.00 0.00 0.22
3.8: 0.25 0.00 0.19 0.00 0.00 0.00 0.00 0.00 0.00 0.00 0.25
4.0: 0.23 0.00 0.18 0.00 0.00 0.00 0.00 0.00 0.00 0.01 0.22
4.2: 0.15 0.01 0.07 0.00 0.00 0.00 0.02 0.00 0.00 0.04 0.11
4.4: 0.51 0.04 0.23 0.00 0.00 0.00 0.08 0.00 0.00 0.14 0.37
4.6: 0.66 0.07 0.24 0.00 0.00 0.00 0.14 0.00 0.00 0.20 0.46
4.8: 0.40 0.06 0.06 0.00 0.00 0.00 0.13 0.00 0.00 0.14 0.26
5.0: 0.13 0.02 0.01 0.00 0.00 0.00 0.05 0.00 0.00 0.03 0.10
5.2: 0.01 0.00 0.00 0.00 0.00 0.00 0.00 0.00 0.00 0.00 0.01
5.4: 0.02 0.00 0.00 0.00 0.00 0.00 0.00 0.00 0.00 0.02 0.00
5.6: 0.08 0.01 0.00 0.00 0.01 0.00 0.00 0.00 0.00 0.08 0.00
5.8: 0.16 0.02 0.00 0.00 0.02 0.00 0.00 0.00 0.00 0.14 0.02
6.0: 0.30 0.03 0.00 0.00 0.04 0.00 0.00 0.00 0.00 0.20 0.10
6.2: 0.39 0.04 0.00 0.00 0.05 0.00 0.00 0.00 0.00 0.27 0.12
6.4: 0.45 0.05 0.00 0.00 0.06 0.00 0.00 0.01 0.00 0.28 0.17
6.6: 0.42 0.04 0.00 0.00 0.04 0.00 0.00 0.01 0.00 0.19 0.23
6.8: 0.35 0.03 0.00 0.00 0.02 0.00 0.00 0.02 0.00 0.15 0.20
7.0: 0.41 0.02 0.00 0.00 0.00 0.00 0.00 0.03 0.00 0.20 0.22
7.2: 0.42 0.02 0.00 0.00 0.00 0.00 0.00 0.03 0.00 0.18 0.24
7.4: 0.52 0.03 0.00 0.00 0.00 0.00 0.00 0.03 0.00 0.23 0.29
7.6: 0.57 0.04 0.00 0.00 0.00 0.00 0.00 0.03 0.00 0.26 0.31
7.8: 0.54 0.03 0.00 0.00 0.00 0.00 0.00 0.04 0.00 0.23 0.30
8.0: 0.46 0.03 0.00 0.00 0.00 0.00 0.00 0.03 0.00 0.21 0.25
8.2: 0.44 0.03 0.00 0.00 0.00 0.00 0.00 0.04 0.00 0.22 0.22
8.4: 0.54 0.03 0.00 0.00 0.00 0.00 0.00 0.04 0.00 0.34 0.20
8.6: 0.67 0.04 0.01 0.00 0.00 0.00 0.00 0.05 0.01 0.38 0.28
8.8: 0.75 0.05 0.01 0.00 0.00 0.01 0.00 0.05 0.01 0.36 0.39
9.0: 0.77 0.05 0.01 0.00 0.00 0.01 0.00 0.05 0.01 0.40 0.37
9.2: 0.84 0.05 0.01 0.00 0.00 0.01 0.00 0.05 0.01 0.46 0.38
9.4: 0.87 0.05 0.01 0.00 0.00 0.01 0.00 0.05 0.01 0.45 0.43
9.6: 0.85 0.05 0.01 0.00 0.00 0.01 0.00 0.04 0.01 0.44 0.41
9.8: 0.87 0.06 0.01 0.00 0.00 0.01 0.00 0.04 0.01 0.45 0.42
10.0: 0.90 0.06 0.01 0.00 0.00 0.01 0.00 0.04 0.01 0.46 0.44
10.2: 0.87 0.06 0.01 0.00 0.00 0.01 0.00 0.03 0.01 0.44 0.43
10.4: 0.90 0.07 0.01 0.00 0.00 0.01 0.00 0.03 0.01 0.46 0.45
10.6: 0.91 0.07 0.01 0.00 0.00 0.01 0.00 0.02 0.01 0.43 0.48
10.8: 0.86 0.07 0.01 0.00 0.00 0.01 0.00 0.02 0.01 0.41 0.45
11.0: 0.82 0.07 0.01 0.00 0.00 0.01 0.00 0.01 0.01 0.39 0.43
11.2: 0.70 0.06 0.01 0.00 0.00 0.01 0.00 0.01 0.01 0.29 0.41

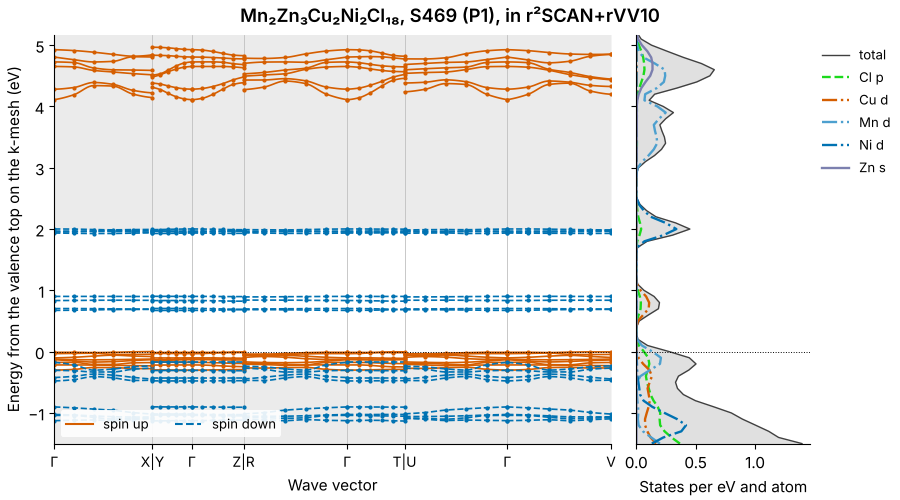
Bands and density of states of S469, in its cell of 54 atoms. The gap is 0.67 eV and indirect. The valence top lies at k = (0.50, 0.00, 0.00) in the calculated cell's axes with most weight on Mn d, and the conduction bottom at k = (0.00, 0.00, 0.50) in the calculated cell's axes with most on Cu d. Dots are calculated levels and lines join them in order of energy; only 16 bands round the valence top were kept for each spin, and any others lie in the grey areas.
